# The electronic structure of NaTi3Al3Br4Cl18, state by state (part 2 of 2)

The nominal charges in NaTi3Al3Br4Cl18 are Na +1, Ti +4, Al +3, Br -1 and Cl -1. A search with a learned interatomic potential found its low states, of which a few were chosen to stand for the rest. The states were relaxed in DFT (VASP 6.6.1, r²SCAN+rVV10, PAW, a cutoff of 600 eV, no spin-orbit coupling and no U), keeping their symmetry. They were picked by the potential's energies, as the lowest states of the close polymorphs and of some unlike ones, with samples of the orderings, so some low states are left out. The relaxations used a coarser k-mesh than the final energies and bands. A structure is given by its space group, its conventional cell in Å and degrees, and one atom of each site, with its Wyckoff position and fractional coordinates. Wave vectors and meshes refer to the primitive cell that was calculated, which isn't always the one printed. An atom's neighbours are those within 1.2 times the distance of its nearest, with each distance scaled by the two atoms' covalent radii, and any within the sum of those radii.

F2-411, an ordering of polymorph F2, has 58 atoms in the cell that was calculated.
Its relaxation, from the learned potential's structure, with the volume in Å³/atom, the pressure in GPa, the largest force in eV/Å and the energy in meV/atom above the last step's:
30.012 +0.57 3.240 +21.67
30.616 +0.40 3.208 +21.93
29.975 +0.35 1.381 +4.98
30.017 +0.17 0.395 +0.74
29.951 +0.12 0.085 +0.08
29.932 +0.07 0.047 +0.01
29.910 +0.03 0.065 +0.04
29.890 +0.05 0.038 0.00
Relaxed:
P1; a 6.488, b 16.587, c 17.913, α 64.6, β 86.7, γ 84.8
Na 0.265 0.320 0.705
Na 0.301 0.803 0.200
Ti 0.058 0.310 0.194
Ti 0.518 0.629 0.005
Ti 0.468 0.418 0.878
Ti 0.039 0.811 0.706
Ti 0.516 0.139 0.497
Ti 0.344 0.873 0.414
Al 0.454 0.522 0.572
Al 0.176 0.442 0.437
Al 0.851 0.621 0.266
Al 0.358 0.024 0.090
Al 0.137 0.954 0.938
Al 0.809 0.136 0.768
Br 0.916 0.195 0.178
Br 0.727 0.474 0.779
Br 0.647 0.748 0.017
Br 0.380 0.768 0.744
Br 0.087 0.773 0.469
Br 0.514 0.019 0.626
Br 0.031 0.936 0.580
Br 0.564 0.862 0.516
Cl 0.094 0.841 0.051
Cl 0.030 0.588 0.182
Cl 0.706 0.603 0.911
Cl 0.376 0.269 0.234
Cl 0.527 0.644 0.246
Cl 0.239 0.068 0.959
Cl 0.348 0.304 0.866
Cl 0.919 0.236 0.796
Cl 0.218 0.520 0.860
Cl 0.615 0.395 0.607
Cl 0.535 0.511 0.121
Cl 0.054 0.427 0.076
Cl 0.467 0.140 0.087
Cl 0.198 0.665 0.966
Cl 0.591 0.369 0.000
Cl 0.874 0.340 0.286
Cl 0.352 0.418 0.347
Cl 0.199 0.509 0.656
Cl 0.856 0.497 0.392
Cl 0.126 0.336 0.553
Cl 0.907 0.703 0.691
Cl 0.995 0.105 0.683
Cl 0.697 0.102 0.409
Cl 0.486 0.157 0.747
Cl 0.298 0.557 0.449
Cl 0.525 0.838 0.323
Cl 0.969 0.721 0.292
Cl 0.212 0.009 0.355
Cl 0.587 0.919 0.102
Cl 0.642 0.628 0.541
Cl 0.657 0.248 0.508
Cl 0.197 0.177 0.457
Cl 0.861 0.844 0.797
Cl 0.326 0.933 0.850
Cl 0.102 0.971 0.171
Cl 0.818 0.009 0.891
Na has 6 Cl at 2.72–2.99 Å; Ti has 4 Br/Cl at 2.16–2.32 Å; Al has 4 Cl at 2.07–2.31 Å.
By those neighbours, no two Na share an anion; no two Ti share an anion; the Al polyhedra share corners with one another and form isolated groups. All the bonds between cations and anions together form isolated groups and sheets.

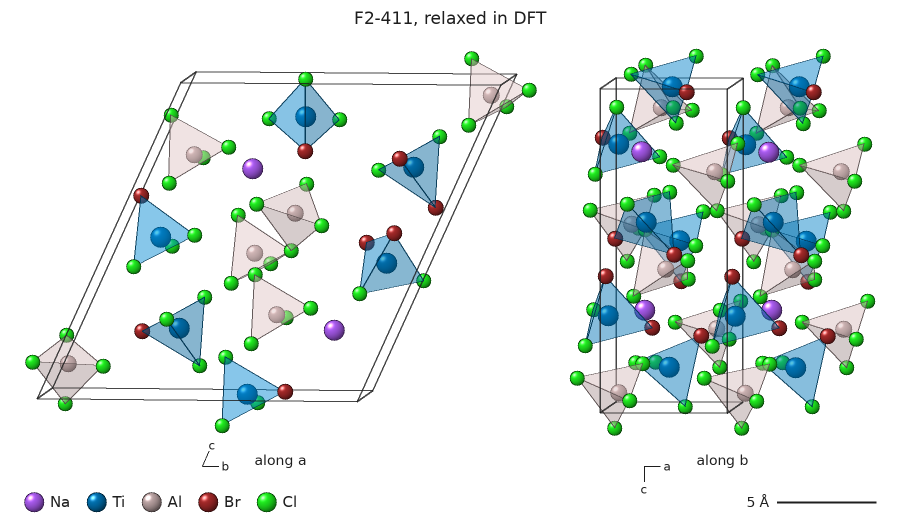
F2-411, relaxed in DFT, seen along a (left) and along b (right), with its conventional cell outlined. Polyhedra are drawn round Ti and Al, and the bonds of Na are left out.

Volume 29.89 Å³/atom. Energy +1.2 meV/atom above DFT's lowest, where the learned potential had +1.3 above its own lowest of these.
On the final k-mesh, 4×2×2, the largest force is 0.038 eV/Å.
The gap is 2.80 eV, and direct.
The valence top lies at k = (0.000, 0.000, 0.000) in the calculated cell's axes, and is 86% Br p, 9% Cl p and 4% Ti d. Its inverse masses along x, y and z are 0.46, 0.02 and 0.01 per electron mass.
The conduction bottom lies at k = (0.000, 0.000, 0.000) in the calculated cell's axes, and is 89% Ti d, 7% Cl p and 3% Br p. Its inverse masses along x, y and z are 0.23, 0.00 and 0.00 per electron mass.
The relaxation and the bands in r²SCAN+rVV10 took 2787 s on 60 CPU cores (AMD EPYC), not counting earlier runs of it.
In our DFT code, on that code's own k-mesh, r²SCAN without rVV10 gives a gap of 2.80 eV and the hybrid with 36.6% exact exchange 5.60 eV. That share is 1/ε∞, with ε∞ = 2.73 from r²SCAN's linear response for F1-1, since this one's own ε∞ wasn't calculated. Adding the shift gives 5.60 eV.
The density of states per eV and atom, smeared by 0.1 eV, against the energy in eV from the valence top. An orbital's share counts only what lies in the atoms' spheres. Energies with no states are left out. Columns: total, Ti d, Cl p, Br p.
-5.8: 0.17 0.00 0.04 0.00
-5.6: 0.16 0.00 0.04 0.00
-5.4: 0.01 0.00 0.00 0.00
-5.2: 0.18 0.00 0.05 0.00
-5.0: 0.16 0.00 0.04 0.00
-4.8: 0.02 0.00 0.01 0.00
-4.6: 0.24 0.00 0.06 0.00
-4.4: 0.08 0.00 0.02 0.00
-4.0: 0.07 0.00 0.02 0.00
-3.8: 0.35 0.00 0.11 0.00
-3.6: 0.36 0.00 0.12 0.00
-3.4: 0.38 0.00 0.13 0.00
-3.2: 0.74 0.01 0.24 0.01
-3.0: 1.03 0.03 0.34 0.02
-2.8: 1.38 0.07 0.45 0.04
-2.6: 1.42 0.10 0.45 0.06
-2.4: 1.41 0.10 0.42 0.11
-2.2: 1.51 0.09 0.42 0.15
-2.0: 1.54 0.09 0.41 0.20
-1.8: 1.40 0.08 0.37 0.20
-1.6: 1.48 0.06 0.45 0.15
-1.4: 1.44 0.04 0.48 0.11
-1.2: 1.43 0.02 0.52 0.08
-1.0: 1.45 0.01 0.54 0.08
-0.8: 1.58 0.01 0.54 0.17
-0.6: 1.22 0.01 0.36 0.24
-0.4: 0.92 0.01 0.17 0.33
-0.2: 0.49 0.01 0.07 0.21
0.0: 0.11 0.00 0.01 0.06
0.2: 0.01 0.00 0.00 0.00
2.6: 0.02 0.01 0.00 0.00
2.8: 0.29 0.20 0.02 0.01
3.0: 0.56 0.38 0.03 0.03
3.2: 0.99 0.67 0.05 0.04
3.4: 0.32 0.21 0.02 0.01
3.6: 0.68 0.40 0.04 0.04
3.8: 1.08 0.63 0.07 0.06
4.0: 1.13 0.66 0.08 0.05
4.2: 0.13 0.07 0.01 0.00
5.6: 0.02 0.00 0.00 0.00
5.8: 0.07 0.00 0.01 0.00
6.0: 0.14 0.00 0.02 0.00
6.2: 0.16 0.00 0.02 0.00
6.4: 0.26 0.00 0.02 0.00
6.6: 0.22 0.00 0.02 0.00
6.8: 0.24 0.00 0.02 0.00
7.0: 0.28 0.00 0.02 0.00
7.2: 0.46 0.00 0.03 0.00
7.4: 0.42 0.00 0.03 0.00
7.6: 0.55 0.00 0.04 0.00
7.8: 0.52 0.00 0.04 0.00
8.0: 0.48 0.00 0.03 0.00
8.2: 0.48 0.00 0.03 0.00
8.4: 0.46 0.00 0.03 0.00

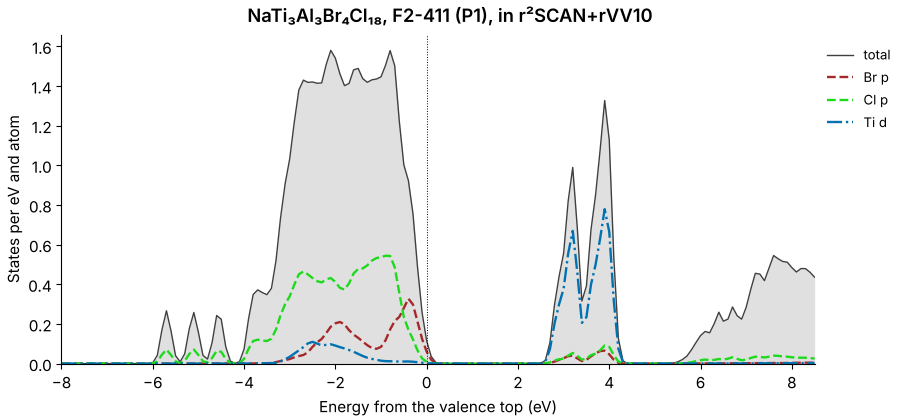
Density of states of F2-411, smeared by 0.1 eV. The gap on the k-mesh is 2.80 eV. The valence top has most weight on Br p, and the conduction bottom on Ti d. No bands along a path were calculated for this cell of 58 atoms.

F2-568, an ordering of polymorph F2, has 58 atoms in the cell that was calculated.
Relaxed:
P1; a 6.480, b 16.582, c 18.021, α 64.8, β 86.6, γ 84.8
Na 0.267 0.318 0.702
Na 0.295 0.804 0.194
Ti 0.070 0.304 0.192
Ti 0.526 0.632 0.004
Ti 0.476 0.417 0.870
Ti 0.043 0.817 0.702
Ti 0.524 0.130 0.504
Ti 0.324 0.873 0.420
Al 0.447 0.522 0.574
Al 0.177 0.444 0.437
Al 0.856 0.622 0.267
Al 0.357 0.024 0.090
Al 0.135 0.956 0.939
Al 0.813 0.137 0.767
Br 0.186 0.669 0.964
Br 0.622 0.367 0.997
Br 0.869 0.340 0.287
Br 0.909 0.699 0.690
Br 0.528 0.836 0.325
Br 0.186 0.170 0.460
Br 0.543 0.862 0.521
Br 0.844 0.851 0.798
Cl 0.084 0.843 0.049
Cl 0.933 0.198 0.177
Cl 0.036 0.589 0.183
Cl 0.706 0.608 0.909
Cl 0.385 0.262 0.235
Cl 0.533 0.646 0.245
Cl 0.236 0.070 0.960
Cl 0.359 0.301 0.862
Cl 0.918 0.240 0.793
Cl 0.222 0.516 0.859
Cl 0.614 0.396 0.605
Cl 0.711 0.473 0.775
Cl 0.543 0.512 0.119
Cl 0.073 0.422 0.076
Cl 0.474 0.138 0.088
Cl 0.642 0.743 0.019
Cl 0.357 0.419 0.349
Cl 0.189 0.503 0.658
Cl 0.857 0.499 0.391
Cl 0.123 0.338 0.552
Cl 0.004 0.103 0.685
Cl 0.702 0.095 0.415
Cl 0.362 0.779 0.742
Cl 0.490 0.156 0.744
Cl 0.297 0.559 0.451
Cl 0.978 0.721 0.294
Cl 0.195 0.010 0.357
Cl 0.582 0.918 0.099
Cl 0.081 0.781 0.468
Cl 0.520 0.018 0.624
Cl 0.030 0.933 0.584
Cl 0.628 0.630 0.547
Cl 0.656 0.242 0.512
Cl 0.329 0.934 0.852
Cl 0.100 0.973 0.169
Cl 0.818 0.013 0.891
Na has 6 Br/Cl at 2.71–3.14 Å; Ti has 4 Br/Cl at 2.17–2.34 Å; Al has 4 Cl at 2.07–2.30 Å.
By those neighbours, no two Na share an anion; no two Ti share an anion; the Al polyhedra share corners with one another and form isolated groups. All the bonds between cations and anions together form isolated groups and sheets.
Volume 30.07 Å³/atom. Energy +1.6 meV/atom above DFT's lowest, where the learned potential had +1.9 above its own lowest of these.
On the final k-mesh, 4×2×2, the largest force is 0.037 eV/Å.
The gap is 2.98 eV, and the smallest direct one 3.02 eV.
The valence top lies at k = (0.500, 0.500, 0.000) in the calculated cell's axes, and is 81% Br p and 18% Cl p. Its inverse masses along x, y and z are 0.17, 0.03 and 0.02 per electron mass.
The conduction bottom lies at k = (0.000, 0.000, 0.000) in the calculated cell's axes, and is 89% Ti d, 7% Cl p and 4% Br p. Its inverse masses along x, y and z are 0.20, 0.00 and 0.00 per electron mass.
The relaxation and the bands in r²SCAN+rVV10 took 15588 s on 16 CPU cores (AMD EPYC).
In our DFT code, on that code's own k-mesh, r²SCAN without rVV10 gives a gap of 3.00 eV and the hybrid with 36.6% exact exchange 5.85 eV. That share is 1/ε∞, with ε∞ = 2.73 from r²SCAN's linear response for F1-1, since this one's own ε∞ wasn't calculated. Adding the shift gives 5.83 eV.

F2-679, an ordering of polymorph F2, has 58 atoms in the cell that was calculated.
Relaxed:
P1; a 6.473, b 16.660, c 17.964, α 64.5, β 86.7, γ 84.9
Na 0.271 0.317 0.704
Na 0.284 0.799 0.199
Ti 0.061 0.313 0.196
Ti 0.519 0.637 0.003
Ti 0.473 0.418 0.872
Ti 0.038 0.814 0.707
Ti 0.515 0.134 0.503
Ti 0.332 0.866 0.419
Al 0.452 0.521 0.571
Al 0.175 0.442 0.436
Al 0.848 0.622 0.268
Al 0.361 0.017 0.091
Al 0.141 0.952 0.937
Al 0.814 0.134 0.767
Br 0.400 0.268 0.237
Br 0.202 0.523 0.859
Br 0.722 0.478 0.770
Br 0.493 0.136 0.093
Br 0.620 0.369 0.000
Br 0.195 0.012 0.351
Br 0.032 0.939 0.581
Br 0.563 0.858 0.515
Cl 0.090 0.839 0.048
Cl 0.930 0.207 0.178
Cl 0.034 0.594 0.182
Cl 0.702 0.613 0.908
Cl 0.526 0.644 0.245
Cl 0.250 0.064 0.958
Cl 0.355 0.301 0.864
Cl 0.922 0.235 0.795
Cl 0.615 0.395 0.603
Cl 0.539 0.518 0.118
Cl 0.060 0.433 0.080
Cl 0.641 0.747 0.017
Cl 0.198 0.672 0.966
Cl 0.880 0.340 0.289
Cl 0.355 0.417 0.348
Cl 0.196 0.506 0.654
Cl 0.854 0.497 0.391
Cl 0.125 0.336 0.553
Cl 0.903 0.708 0.691
Cl 0.002 0.103 0.684
Cl 0.694 0.098 0.414
Cl 0.359 0.774 0.744
Cl 0.491 0.155 0.745
Cl 0.295 0.558 0.448
Cl 0.499 0.829 0.327
Cl 0.960 0.721 0.298
Cl 0.582 0.909 0.104
Cl 0.088 0.774 0.474
Cl 0.514 0.021 0.623
Cl 0.639 0.628 0.540
Cl 0.657 0.243 0.511
Cl 0.198 0.173 0.462
Cl 0.856 0.847 0.797
Cl 0.330 0.931 0.849
Cl 0.094 0.969 0.166
Cl 0.821 0.009 0.891
Na has 6 Cl at 2.71–2.99 Å; Ti has 4 Br/Cl at 2.17–2.32 Å; Al has 4 Br/Cl at 2.07–2.30 Å.
By those neighbours, no two Na share an anion; no two Ti share an anion; the Al polyhedra share corners with one another and form isolated groups. All the bonds between cations and anions together form isolated groups and sheets.
Volume 30.01 Å³/atom. Energy +1.8 meV/atom above DFT's lowest, where the learned potential had +2.3 above its own lowest of these.
On the final k-mesh, 4×2×2, the largest force is 0.031 eV/Å.
The gap is 2.95 eV, and the smallest direct one 2.97 eV.
The valence top lies at k = (0.500, 0.000, 0.500) in the calculated cell's axes, and is 88% Br p and 11% Cl p. Its inverse masses along x, y and z are 0.03, 0.01 and 0.01 per electron mass.
The conduction bottom lies at k = (0.000, 0.000, 0.000) in the calculated cell's axes, and is 87% Ti d and 9% Br p. Its inverse masses along x, y and z are 0.30, 0.01 and 0.01 per electron mass.
The relaxation and the bands in r²SCAN+rVV10 took 15200 s on 16 CPU cores (Intel(R) Xeon(R) Processor).
In our DFT code, on that code's own k-mesh, r²SCAN without rVV10 gives a gap of 2.95 eV and the hybrid with 36.6% exact exchange 5.83 eV. That share is 1/ε∞, with ε∞ = 2.73 from r²SCAN's linear response for F1-1, since this one's own ε∞ wasn't calculated. Adding the shift gives 5.83 eV.

F2-799, an ordering of polymorph F2, has 58 atoms in the cell that was calculated.
Relaxed:
P1; a 6.526, b 16.500, c 17.927, α 65.1, β 86.8, γ 84.6
Na 0.275 0.318 0.704
Na 0.294 0.807 0.200
Ti 0.060 0.307 0.191
Ti 0.524 0.630 0.005
Ti 0.471 0.417 0.877
Ti 0.034 0.813 0.697
Ti 0.517 0.128 0.503
Ti 0.332 0.866 0.422
Al 0.448 0.524 0.574
Al 0.175 0.445 0.438
Al 0.852 0.626 0.268
Al 0.362 0.028 0.091
Al 0.143 0.956 0.939
Al 0.818 0.135 0.767
Br 0.726 0.474 0.778
Br 0.651 0.750 0.018
Br 0.185 0.669 0.965
Br 0.367 0.416 0.344
Br 0.701 0.093 0.404
Br 0.372 0.766 0.737
Br 0.181 0.170 0.460
Br 0.852 0.850 0.794
Cl 0.096 0.845 0.051
Cl 0.924 0.200 0.177
Cl 0.032 0.594 0.183
Cl 0.704 0.604 0.910
Cl 0.376 0.265 0.230
Cl 0.531 0.649 0.247
Cl 0.250 0.070 0.959
Cl 0.359 0.301 0.865
Cl 0.925 0.239 0.792
Cl 0.217 0.518 0.859
Cl 0.612 0.397 0.603
Cl 0.541 0.512 0.121
Cl 0.057 0.425 0.074
Cl 0.472 0.144 0.087
Cl 0.595 0.370 0.998
Cl 0.879 0.340 0.282
Cl 0.197 0.506 0.659
Cl 0.857 0.502 0.392
Cl 0.120 0.340 0.553
Cl 0.896 0.704 0.685
Cl 0.006 0.100 0.685
Cl 0.497 0.155 0.745
Cl 0.292 0.562 0.451
Cl 0.503 0.828 0.331
Cl 0.969 0.727 0.296
Cl 0.205 0.003 0.358
Cl 0.588 0.920 0.107
Cl 0.089 0.776 0.475
Cl 0.517 0.012 0.621
Cl 0.031 0.930 0.579
Cl 0.630 0.631 0.546
Cl 0.654 0.236 0.516
Cl 0.545 0.859 0.514
Cl 0.330 0.933 0.851
Cl 0.103 0.979 0.169
Cl 0.826 0.013 0.893
Na has 6 Cl at 2.72–2.94 Å; Ti has 4 Br/Cl at 2.16–2.33 Å; Al has 4 Br/Cl at 2.08–2.31 Å.
By those neighbours, no two Na share an anion; no two Ti share an anion; the Al polyhedra share corners with one another and form isolated groups. All the bonds between cations and anions together form isolated groups and sheets.
Volume 30.05 Å³/atom. Energy +2.4 meV/atom above DFT's lowest, where the learned potential had +2.9 above its own lowest of these.
On the final k-mesh, 4×2×2, the largest force is 0.034 eV/Å.
The gap is 2.82 eV, and the smallest direct one 2.84 eV.
The valence top lies at k = (0.500, 0.000, 0.000) in the calculated cell's axes, and is 88% Br p and 10% Cl p. Its inverse masses along x, y and z are 0.49, 0.03 and 0.01 per electron mass.
The conduction bottom lies at k = (0.000, 0.000, 0.000) in the calculated cell's axes, and is 89% Ti d, 7% Cl p and 3% Br p. Its inverse masses along x, y and z are 0.23, 0.00 and 0.00 per electron mass.
The relaxation and the bands in r²SCAN+rVV10 took 3939 s on 60 CPU cores (AMD EPYC), not counting earlier runs of it.
In our DFT code, on that code's own k-mesh, r²SCAN without rVV10 gives a gap of 2.84 eV and the hybrid with 36.6% exact exchange 5.69 eV. That share is 1/ε∞, with ε∞ = 2.73 from r²SCAN's linear response for F1-1, since this one's own ε∞ wasn't calculated. Adding the shift gives 5.67 eV.

F3-1, one ordering of polymorph F3, has 58 atoms in the cell that was calculated.
Its relaxation, from the learned potential's structure, with the volume in Å³/atom, the pressure in GPa, the largest force in eV/Å and the energy in meV/atom above the last step's:
29.977 +0.40 0.162 +0.47
30.580 +0.23 0.157 +0.73
29.982 +0.06 0.017 0.00
Relaxed:
P1; a 9.310, b 13.311, c 15.492, α 69.7, β 75.1, γ 83.0
Na 0.644 0.649 0.984
Na 0.600 0.140 0.985
Ti 0.023 0.713 0.522
Ti 0.640 0.125 0.353
Ti 0.549 0.928 0.716
Ti 0.057 0.239 0.494
Ti 0.615 0.642 0.372
Ti 0.480 0.422 0.744
Al 0.989 0.754 0.883
Al 0.000 0.016 0.077
Al 0.392 0.369 0.107
Al 0.949 0.196 0.847
Al 0.027 0.533 0.113
Al 0.345 0.855 0.121
Br 0.573 0.225 0.455
Br 0.145 0.855 0.521
Br 0.803 0.948 0.675
Br 0.811 0.986 0.399
Br 0.436 0.086 0.736
Br 0.049 0.222 0.351
Br 0.732 0.434 0.730
Br 0.360 0.585 0.748
Cl 0.767 0.999 0.113
Cl 0.793 0.715 0.600
Cl 0.404 0.406 0.226
Cl 0.428 0.205 0.122
Cl 0.140 0.661 0.983
Cl 0.493 0.789 0.846
Cl 0.434 0.976 0.992
Cl 0.479 0.903 0.603
Cl 0.812 0.818 0.968
Cl 0.440 0.055 0.354
Cl 0.179 0.102 0.571
Cl 0.134 0.865 0.777
Cl 0.741 0.229 0.212
Cl 0.094 0.109 0.129
Cl 0.906 0.639 0.843
Cl 0.153 0.388 0.087
Cl 0.807 0.513 0.110
Cl 0.833 0.247 0.578
Cl 0.359 0.884 0.243
Cl 0.540 0.752 0.452
Cl 0.165 0.386 0.464
Cl 0.417 0.698 0.117
Cl 0.089 0.055 0.921
Cl 0.390 0.288 0.872
Cl 0.514 0.475 0.977
Cl 0.454 0.391 0.621
Cl 0.853 0.269 0.952
Cl 0.425 0.568 0.367
Cl 0.129 0.563 0.593
Cl 0.099 0.284 0.727
Cl 0.733 0.726 0.229
Cl 0.763 0.518 0.442
Cl 0.030 0.723 0.378
Cl 0.064 0.555 0.231
Cl 0.781 0.119 0.825
Cl 0.098 0.849 0.123
Na has 6 Cl at 2.64–3.03 Å; Ti has 4 Br/Cl at 2.16–2.33 Å; Al has 4 Cl at 2.07–2.30 Å.
By those neighbours, no two Na share an anion; no two Ti share an anion; the Al polyhedra share corners with one another and form isolated groups. All the bonds between cations and anions together form isolated groups and sheets.

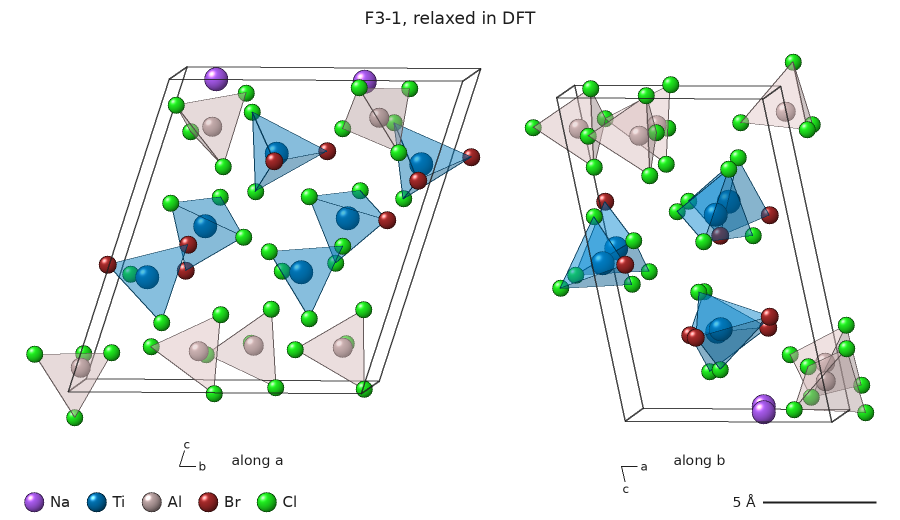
F3-1, relaxed in DFT, seen along a (left) and along b (right), with its conventional cell outlined. Polyhedra are drawn round Ti and Al, and the bonds of Na are left out.

Volume 29.98 Å³/atom. Energy +0.8 meV/atom above DFT's lowest, where the learned potential had +1.3 above its own lowest of these.
On the final k-mesh, 3×2×2, the largest force is 0.017 eV/Å.
The gap is 2.91 eV, and the smallest direct one 2.91 eV.
The valence top lies at k = (0.000, 0.500, 0.500) in the calculated cell's axes, and is 79% Br p and 19% Cl p. Its inverse masses along x, y and z are 0.23, 0.12 and 0.02 per electron mass.
The conduction bottom lies at k = (0.333, 0.000, 0.000) in the calculated cell's axes, and is 87% Ti d, 8% Br p and 4% Cl p. Its inverse masses along x, y and z are 0.02, 0.04 and 0.01 per electron mass.
The relaxation and the bands in r²SCAN+rVV10 took 6068 s on 16 CPU cores (AMD EPYC).
In our DFT code, on that code's own k-mesh, r²SCAN without rVV10 gives a gap of 2.91 eV and the hybrid with 36.6% exact exchange 5.73 eV. That share is 1/ε∞, with ε∞ = 2.73 from r²SCAN's linear response for F1-1, since this one's own ε∞ wasn't calculated. Adding the shift gives 5.73 eV.
The density of states per eV and atom, smeared by 0.1 eV, against the energy in eV from the valence top. An orbital's share counts only what lies in the atoms' spheres. Energies with no states are left out. Columns: total, Al s, Cl p, Ti d, Br p.
-5.8: 0.05 0.01 0.01 0.00 0.00
-5.6: 0.24 0.03 0.06 0.00 0.00
-5.4: 0.06 0.01 0.01 0.00 0.00
-5.2: 0.04 0.00 0.01 0.00 0.00
-5.0: 0.21 0.02 0.06 0.00 0.00
-4.8: 0.10 0.01 0.03 0.00 0.00
-4.6: 0.17 0.02 0.04 0.00 0.00
-4.4: 0.17 0.02 0.04 0.00 0.00
-4.2: 0.01 0.00 0.00 0.00 0.00
-4.0: 0.01 0.00 0.00 0.00 0.00
-3.8: 0.24 0.00 0.08 0.00 0.00
-3.6: 0.39 0.01 0.12 0.00 0.00
-3.4: 0.36 0.00 0.12 0.00 0.00
-3.2: 0.59 0.00 0.20 0.01 0.01
-3.0: 1.03 0.00 0.34 0.03 0.02
-2.8: 1.10 0.00 0.36 0.05 0.02
-2.6: 1.24 0.00 0.40 0.07 0.04
-2.4: 1.39 0.00 0.41 0.10 0.10
-2.2: 1.59 0.00 0.46 0.11 0.14
-2.0: 1.65 0.00 0.46 0.10 0.18
-1.8: 1.53 0.00 0.42 0.09 0.20
-1.6: 1.39 0.00 0.40 0.06 0.17
-1.4: 1.36 0.00 0.44 0.04 0.11
-1.2: 1.43 0.00 0.49 0.03 0.11
-1.0: 1.46 0.00 0.51 0.02 0.11
-0.8: 1.55 0.00 0.53 0.02 0.16
-0.6: 1.50 0.00 0.47 0.01 0.23
-0.4: 1.12 0.00 0.27 0.01 0.30
-0.2: 0.61 0.00 0.11 0.01 0.23
0.0: 0.17 0.00 0.02 0.00 0.08
0.2: 0.01 0.00 0.00 0.00 0.01
2.8: 0.17 0.00 0.01 0.12 0.01
3.0: 0.50 0.00 0.02 0.34 0.03
3.2: 0.69 0.00 0.04 0.47 0.02
3.4: 0.74 0.00 0.04 0.49 0.03
3.6: 0.66 0.00 0.03 0.39 0.05
3.8: 0.58 0.00 0.03 0.34 0.04
4.0: 1.16 0.00 0.09 0.68 0.05
4.2: 0.63 0.00 0.05 0.37 0.02
4.4: 0.03 0.00 0.00 0.02 0.00
5.6: 0.01 0.00 0.00 0.00 0.00
5.8: 0.02 0.00 0.00 0.00 0.00
6.0: 0.08 0.01 0.01 0.00 0.00
6.2: 0.12 0.02 0.01 0.00 0.00
6.4: 0.18 0.03 0.02 0.00 0.00
6.6: 0.24 0.04 0.03 0.00 0.00
6.8: 0.33 0.05 0.04 0.00 0.00
7.0: 0.21 0.01 0.02 0.00 0.00
7.2: 0.37 0.01 0.02 0.00 0.00
7.4: 0.52 0.01 0.04 0.00 0.00
7.6: 0.56 0.01 0.04 0.00 0.00
7.8: 0.52 0.01 0.04 0.00 0.00
8.0: 0.43 0.01 0.03 0.00 0.00
8.2: 0.44 0.01 0.03 0.00 0.00
8.4: 0.45 0.00 0.03 0.00 0.00
8.6: 0.45 0.00 0.03 0.00 0.01

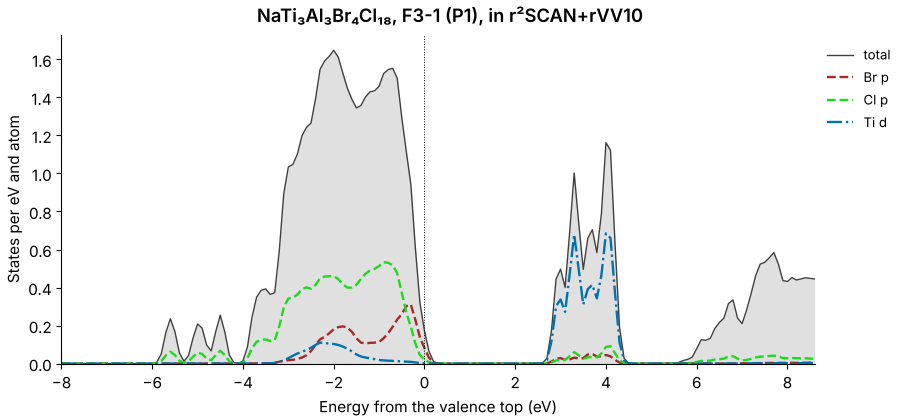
Density of states of F3-1, smeared by 0.1 eV. The gap on the k-mesh is 2.91 eV. The valence top has most weight on Br p, and the conduction bottom on Ti d. No bands along a path were calculated for this cell of 58 atoms.

F3-168, an ordering of polymorph F3, has 58 atoms in the cell that was calculated.
Relaxed:
P1; a 9.318, b 13.410, c 15.500, α 69.7, β 74.5, γ 82.7
Na 0.647 0.648 0.983
Na 0.602 0.136 0.986
Ti 0.013 0.716 0.527
Ti 0.640 0.125 0.352
Ti 0.558 0.929 0.714
Ti 0.042 0.242 0.489
Ti 0.620 0.645 0.374
Ti 0.495 0.419 0.745
Al 0.991 0.755 0.883
Al 0.999 0.016 0.077
Al 0.395 0.370 0.106
Al 0.950 0.193 0.846
Al 0.029 0.535 0.112
Al 0.345 0.855 0.121
Br 0.138 0.856 0.524
Br 0.179 0.103 0.571
Br 0.814 0.988 0.396
Br 0.445 0.085 0.736
Br 0.049 0.224 0.344
Br 0.420 0.565 0.367
Br 0.127 0.558 0.603
Br 0.380 0.582 0.749
Cl 0.767 0.000 0.115
Cl 0.782 0.715 0.608
Cl 0.403 0.405 0.226
Cl 0.572 0.215 0.450
Cl 0.428 0.206 0.121
Cl 0.142 0.663 0.982
Cl 0.499 0.791 0.844
Cl 0.435 0.976 0.991
Cl 0.484 0.907 0.602
Cl 0.811 0.818 0.968
Cl 0.797 0.947 0.676
Cl 0.444 0.054 0.352
Cl 0.136 0.865 0.776
Cl 0.740 0.230 0.211
Cl 0.094 0.112 0.126
Cl 0.910 0.640 0.843
Cl 0.157 0.393 0.084
Cl 0.809 0.515 0.111
Cl 0.814 0.241 0.573
Cl 0.359 0.884 0.242
Cl 0.538 0.755 0.453
Cl 0.138 0.391 0.463
Cl 0.417 0.700 0.115
Cl 0.088 0.052 0.921
Cl 0.399 0.288 0.873
Cl 0.522 0.474 0.977
Cl 0.462 0.387 0.624
Cl 0.850 0.267 0.950
Cl 0.732 0.427 0.729
Cl 0.104 0.280 0.727
Cl 0.738 0.728 0.230
Cl 0.765 0.523 0.446
Cl 0.023 0.725 0.382
Cl 0.066 0.557 0.230
Cl 0.783 0.118 0.822
Cl 0.098 0.851 0.124
Na has 6 Cl at 2.65–3.01 Å; Ti has 4 Br/Cl at 2.16–2.33 Å; Al has 4 Cl at 2.07–2.30 Å.
By those neighbours, no two Na share an anion; no two Ti share an anion; the Al polyhedra share corners with one another and form isolated groups. All the bonds between cations and anions together form isolated groups and sheets.
Volume 30.15 Å³/atom. Energy +2.2 meV/atom above DFT's lowest, where the learned potential had +2.5 above its own lowest of these.
On the final k-mesh, 3×2×2, the largest force is 0.035 eV/Å.
The gap is 2.85 eV, and the smallest direct one 2.85 eV.
The valence top lies at k = (0.000, 0.500, 0.500) in the calculated cell's axes, and is 82% Br p and 16% Cl p. Its inverse masses along x, y and z are 0.06, 0.19 and 0.02 per electron mass.
The conduction bottom lies at k = (0.333, 0.000, 0.000) in the calculated cell's axes, and is 88% Ti d, 7% Cl p and 4% Br p. Its inverse masses along x, y and z are 0.02, 0.05 and 0.01 per electron mass.
The relaxation and the bands in r²SCAN+rVV10 took 14885 s on 16 CPU cores (AMD EPYC).
In our DFT code, on that code's own k-mesh, r²SCAN without rVV10 gives a gap of 2.85 eV and the hybrid with 36.6% exact exchange 5.68 eV. That share is 1/ε∞, with ε∞ = 2.73 from r²SCAN's linear response for F1-1, since this one's own ε∞ wasn't calculated. Adding the shift gives 5.68 eV.

F3-315, an ordering of polymorph F3, has 58 atoms in the cell that was calculated.
Relaxed:
P1; a 9.315, b 13.378, c 15.619, α 69.2, β 74.4, γ 83.1
Na 0.649 0.638 0.995
Na 0.604 0.136 0.989
Ti 0.009 0.727 0.521
Ti 0.650 0.126 0.352
Ti 0.564 0.937 0.708
Ti 0.043 0.246 0.489
Ti 0.618 0.637 0.371
Ti 0.487 0.425 0.743
Al 0.991 0.745 0.884
Al 0.005 0.015 0.072
Al 0.394 0.365 0.111
Al 0.950 0.193 0.843
Al 0.031 0.530 0.118
Al 0.347 0.854 0.120
Br 0.573 0.233 0.446
Br 0.499 0.788 0.846
Br 0.175 0.099 0.567
Br 0.447 0.091 0.731
Br 0.528 0.748 0.459
Br 0.374 0.287 0.879
Br 0.133 0.571 0.589
Br 0.372 0.588 0.747
Cl 0.771 0.997 0.112
Cl 0.784 0.718 0.610
Cl 0.407 0.401 0.228
Cl 0.124 0.861 0.517
Cl 0.430 0.201 0.126
Cl 0.143 0.655 0.984
Cl 0.439 0.975 0.991
Cl 0.487 0.914 0.598
Cl 0.817 0.812 0.968
Cl 0.803 0.956 0.669
Cl 0.455 0.050 0.354
Cl 0.135 0.853 0.772
Cl 0.752 0.225 0.209
Cl 0.812 0.002 0.403
Cl 0.030 0.234 0.355
Cl 0.101 0.110 0.120
Cl 0.905 0.625 0.853
Cl 0.153 0.384 0.096
Cl 0.808 0.508 0.122
Cl 0.821 0.249 0.579
Cl 0.357 0.884 0.241
Cl 0.154 0.391 0.460
Cl 0.419 0.698 0.118
Cl 0.090 0.052 0.916
Cl 0.516 0.472 0.980
Cl 0.459 0.395 0.622
Cl 0.856 0.267 0.947
Cl 0.723 0.429 0.733
Cl 0.433 0.559 0.364
Cl 0.100 0.282 0.722
Cl 0.735 0.727 0.228
Cl 0.769 0.516 0.438
Cl 0.004 0.739 0.380
Cl 0.072 0.559 0.231
Cl 0.779 0.116 0.825
Cl 0.101 0.848 0.120
Na has 6 Br/Cl at 2.66–3.17 Å; Ti has 4 Br/Cl at 2.16–2.35 Å; Al has 4 Cl at 2.07–2.30 Å.
By those neighbours, no two Na share an anion; no two Ti share an anion; the Al polyhedra share corners with one another and form isolated groups. All the bonds between cations and anions together form isolated groups and sheets.
Volume 30.21 Å³/atom. Energy +2.5 meV/atom above DFT's lowest, where the learned potential had +3.1 above its own lowest of these.
On the final k-mesh, 3×2×2, the largest force is 0.032 eV/Å.
The gap is 3.04 eV, and the smallest direct one 3.04 eV.
The valence top lies at k = (0.000, 0.500, 0.500) in the calculated cell's axes, and is 70% Br p and 27% Cl p. Its inverse masses along x, y and z are 0.23, 0.06 and 0.06 per electron mass.
The conduction bottom lies at k = (0.333, 0.000, 0.000) in the calculated cell's axes, and is 87% Ti d, 7% Br p and 5% Cl p. Its inverse masses along x, y and z are 0.02, 0.06 and 0.01 per electron mass.
The relaxation and the bands in r²SCAN+rVV10 took 16507 s on 16 CPU cores (AMD EPYC).
In our DFT code, on that code's own k-mesh, r²SCAN without rVV10 gives a gap of 3.04 eV and the hybrid with 36.6% exact exchange 5.89 eV. That share is 1/ε∞, with ε∞ = 2.73 from r²SCAN's linear response for F1-1, since this one's own ε∞ wasn't calculated. Adding the shift gives 5.89 eV.

F3-552, an ordering of polymorph F3, has 58 atoms in the cell that was calculated.
Relaxed:
P1; a 9.291, b 13.412, c 15.661, α 69.0, β 75.4, γ 83.0
Na 0.649 0.654 0.989
Na 0.598 0.143 0.984
Ti 0.018 0.720 0.520
Ti 0.648 0.128 0.357
Ti 0.554 0.925 0.720
Ti 0.054 0.243 0.486
Ti 0.618 0.638 0.369
Ti 0.480 0.422 0.741
Al 0.996 0.751 0.886
Al 0.002 0.016 0.072
Al 0.392 0.365 0.111
Al 0.947 0.199 0.845
Al 0.030 0.531 0.117
Al 0.346 0.853 0.119
Br 0.809 0.942 0.681
Br 0.443 0.046 0.358
Br 0.182 0.097 0.570
Br 0.444 0.084 0.735
Br 0.815 0.245 0.576
Br 0.531 0.748 0.458
Br 0.519 0.477 0.970
Br 0.362 0.584 0.744
Cl 0.770 0.001 0.108
Cl 0.794 0.709 0.608
Cl 0.407 0.399 0.228
Cl 0.570 0.228 0.443
Cl 0.130 0.852 0.523
Cl 0.429 0.201 0.123
Cl 0.146 0.655 0.986
Cl 0.495 0.788 0.851
Cl 0.438 0.975 0.992
Cl 0.486 0.899 0.608
Cl 0.824 0.819 0.969
Cl 0.143 0.859 0.779
Cl 0.752 0.224 0.215
Cl 0.807 0.004 0.414
Cl 0.047 0.229 0.352
Cl 0.097 0.107 0.125
Cl 0.905 0.638 0.849
Cl 0.148 0.384 0.097
Cl 0.808 0.514 0.116
Cl 0.356 0.880 0.241
Cl 0.159 0.389 0.461
Cl 0.418 0.698 0.116
Cl 0.091 0.060 0.918
Cl 0.388 0.288 0.869
Cl 0.453 0.392 0.620
Cl 0.852 0.272 0.948
Cl 0.716 0.430 0.730
Cl 0.432 0.562 0.361
Cl 0.139 0.572 0.577
Cl 0.093 0.289 0.724
Cl 0.734 0.729 0.227
Cl 0.770 0.517 0.437
Cl 0.006 0.743 0.377
Cl 0.070 0.557 0.231
Cl 0.778 0.121 0.826
Cl 0.100 0.850 0.117
Na has 6 Br/Cl at 2.65–3.03 Å; Ti has 4 Br/Cl at 2.16–2.32 Å; Al has 4 Br/Cl at 2.07–2.30 Å.
By those neighbours, no two Na share an anion; no two Ti share an anion; the Al polyhedra share corners with one another and form isolated groups. All the bonds between cations and anions together form isolated groups and sheets.
Volume 30.39 Å³/atom. Energy +4.0 meV/atom above DFT's lowest, where the learned potential had +4.2 above its own lowest of these.
On the final k-mesh, 3×2×2, the largest force is 0.023 eV/Å.
The gap is 2.83 eV, and direct.
The valence top lies at k = (0.333, 0.000, 0.000) in the calculated cell's axes, and is 84% Br p and 13% Cl p. Its inverse masses along x, y and z are 0.16, 0.03 and 0.03 per electron mass.
The conduction bottom lies at k = (0.333, 0.000, 0.000) in the calculated cell's axes, and is 88% Ti d, 7% Cl p and 4% Br p. Its inverse masses along x, y and z are 0.01, 0.02 and 0.00 per electron mass.
The relaxation and the bands in r²SCAN+rVV10 took 18197 s on 16 CPU cores (Intel(R) Xeon(R) Processor).
In our DFT code, on that code's own k-mesh, r²SCAN without rVV10 gives a gap of 2.82 eV and the hybrid with 36.6% exact exchange 5.65 eV. That share is 1/ε∞, with ε∞ = 2.73 from r²SCAN's linear response for F1-1, since this one's own ε∞ wasn't calculated. Adding the shift gives 5.66 eV.

F3-652, an ordering of polymorph F3, has 58 atoms in the cell that was calculated.
Relaxed:
P1; a 9.402, b 13.250, c 15.561, α 70.0, β 74.5, γ 82.5
Na 0.651 0.636 0.989
Na 0.603 0.135 0.986
Ti 0.030 0.726 0.515
Ti 0.643 0.125 0.354
Ti 0.554 0.935 0.710
Ti 0.042 0.249 0.496
Ti 0.623 0.645 0.375
Ti 0.473 0.419 0.751
Al 0.990 0.741 0.881
Al 0.005 0.017 0.071
Al 0.389 0.362 0.111
Al 0.949 0.201 0.847
Al 0.028 0.530 0.115
Al 0.350 0.854 0.114
Br 0.577 0.229 0.454
Br 0.496 0.779 0.841
Br 0.805 0.956 0.669
Br 0.176 0.106 0.578
Br 0.033 0.225 0.356
Br 0.366 0.891 0.241
Br 0.720 0.443 0.734
Br 0.433 0.560 0.365
Cl 0.776 0.997 0.106
Cl 0.801 0.723 0.595
Cl 0.399 0.397 0.230
Cl 0.132 0.869 0.506
Cl 0.428 0.197 0.124
Cl 0.139 0.654 0.983
Cl 0.441 0.974 0.984
Cl 0.483 0.914 0.596
Cl 0.815 0.812 0.963
Cl 0.443 0.057 0.357
Cl 0.134 0.847 0.770
Cl 0.741 0.226 0.213
Cl 0.802 0.994 0.398
Cl 0.442 0.079 0.738
Cl 0.093 0.110 0.126
Cl 0.907 0.619 0.850
Cl 0.151 0.382 0.092
Cl 0.808 0.509 0.119
Cl 0.820 0.254 0.582
Cl 0.533 0.754 0.456
Cl 0.143 0.398 0.465
Cl 0.420 0.695 0.113
Cl 0.096 0.061 0.915
Cl 0.396 0.278 0.875
Cl 0.508 0.469 0.982
Cl 0.454 0.391 0.626
Cl 0.847 0.270 0.954
Cl 0.146 0.584 0.589
Cl 0.094 0.297 0.729
Cl 0.745 0.730 0.233
Cl 0.769 0.524 0.447
Cl 0.344 0.563 0.765
Cl 0.037 0.725 0.375
Cl 0.069 0.557 0.229
Cl 0.788 0.121 0.823
Cl 0.106 0.850 0.114
Na has 6 Br/Cl at 2.65–3.02 Å; Ti has 4 Br/Cl at 2.16–2.35 Å; Al has 4 Br/Cl at 2.07–2.30 Å.
By those neighbours, no two Na share an anion; no two Ti share an anion; the Al polyhedra share corners with one another and form isolated groups. All the bonds between cations and anions together form isolated groups and sheets.
Volume 30.23 Å³/atom. Energy +3.9 meV/atom above DFT's lowest, where the learned potential had +4.8 above its own lowest of these.
On the final k-mesh, 3×2×2, the largest force is 0.024 eV/Å.
The gap is 2.81 eV, and direct.
The valence top lies at k = (0.333, 0.000, 0.000) in the calculated cell's axes, and is 86% Br p and 12% Cl p. Its inverse masses along x, y and z are 0.03, 0.04 and 0.04 per electron mass.
The conduction bottom lies at k = (0.333, 0.000, 0.000) in the calculated cell's axes, and is 88% Ti d, 7% Cl p and 4% Br p. Its inverse masses along x, y and z are 0.02, 0.03 and 0.01 per electron mass.
The relaxation and the bands in r²SCAN+rVV10 took 19524 s on 16 CPU cores (AMD EPYC).
In our DFT code, on that code's own k-mesh, r²SCAN without rVV10 gives a gap of 2.80 eV and the hybrid with 36.6% exact exchange 5.70 eV. That share is 1/ε∞, with ε∞ = 2.73 from r²SCAN's linear response for F1-1, since this one's own ε∞ wasn't calculated. Adding the shift gives 5.71 eV.

F3-751, an ordering of polymorph F3, has 58 atoms in the cell that was calculated.
Relaxed:
P1; a 9.350, b 13.443, c 15.510, α 69.8, β 73.8, γ 82.5
Na 0.649 0.663 0.984
Na 0.603 0.141 0.989
Ti 0.009 0.711 0.540
Ti 0.662 0.122 0.351
Ti 0.560 0.933 0.713
Ti 0.035 0.251 0.481
Ti 0.599 0.632 0.384
Ti 0.481 0.419 0.742
Al 0.999 0.760 0.879
Al 0.006 0.021 0.072
Al 0.393 0.369 0.112
Al 0.954 0.186 0.841
Al 0.032 0.539 0.107
Al 0.344 0.859 0.123
Br 0.180 0.105 0.544
Br 0.851 0.999 0.392
Br 0.372 0.281 0.878
Br 0.534 0.476 0.972
Br 0.734 0.422 0.724
Br 0.115 0.552 0.618
Br 0.721 0.737 0.235
Br 0.022 0.715 0.387
Cl 0.772 0.007 0.113
Cl 0.775 0.714 0.616
Cl 0.397 0.406 0.231
Cl 0.578 0.210 0.451
Cl 0.126 0.842 0.536
Cl 0.427 0.205 0.130
Cl 0.150 0.661 0.974
Cl 0.500 0.794 0.842
Cl 0.441 0.977 0.992
Cl 0.492 0.914 0.598
Cl 0.825 0.822 0.971
Cl 0.798 0.950 0.675
Cl 0.480 0.038 0.350
Cl 0.141 0.871 0.772
Cl 0.749 0.234 0.210
Cl 0.451 0.077 0.738
Cl 0.019 0.255 0.342
Cl 0.103 0.118 0.117
Cl 0.909 0.651 0.839
Cl 0.157 0.392 0.088
Cl 0.813 0.520 0.106
Cl 0.815 0.238 0.577
Cl 0.346 0.892 0.244
Cl 0.517 0.725 0.479
Cl 0.131 0.396 0.464
Cl 0.417 0.703 0.120
Cl 0.095 0.049 0.916
Cl 0.449 0.388 0.621
Cl 0.864 0.267 0.942
Cl 0.412 0.564 0.370
Cl 0.105 0.265 0.716
Cl 0.754 0.506 0.438
Cl 0.377 0.571 0.749
Cl 0.065 0.567 0.223
Cl 0.780 0.110 0.828
Cl 0.099 0.855 0.122
Na has 6 Br/Cl at 2.66–3.15 Å; Ti has 4 Br/Cl at 2.16–2.35 Å; Al has 4 Br/Cl at 2.07–2.30 Å.
By those neighbours, no two Na share an anion; no two Ti share an anion; the Al polyhedra share corners with one another and form isolated groups. All the bonds between cations and anions together form isolated groups and sheets.
Volume 30.27 Å³/atom. Energy +4.4 meV/atom above DFT's lowest, where the learned potential had +5.4 above its own lowest of these.
On the final k-mesh, 3×2×2, the largest force is 0.035 eV/Å.
The gap is 2.94 eV, and the smallest direct one 2.95 eV.
The valence top lies at k = (0.333, 0.500, 0.000) in the calculated cell's axes, and is 77% Br p and 22% Cl p. Its inverse masses along x, y and z are 0.07, 0.20 and 0.02 per electron mass.
The conduction bottom lies at k = (0.333, 0.000, 0.000) in the calculated cell's axes, and is 88% Ti d, 7% Cl p and 4% Br p. Its inverse masses along x, y and z are 0.01, 0.06 and 0.01 per electron mass.
The relaxation and the bands in r²SCAN+rVV10 took 19601 s on 16 CPU cores (AMD EPYC).
In our DFT code, on that code's own k-mesh, r²SCAN without rVV10 gives a gap of 2.94 eV and the hybrid with 36.6% exact exchange 5.78 eV. That share is 1/ε∞, with ε∞ = 2.73 from r²SCAN's linear response for F1-1, since this one's own ε∞ wasn't calculated. Adding the shift gives 5.78 eV.

S338, an ordered state, has 29 atoms in the cell that was calculated.
Relaxed:
P1; a 6.455, b 9.262, c 14.776, α 95.7, β 92.2, γ 91.9
Na 0.290 0.384 0.991
Ti 0.021 0.890 0.489
Ti 0.492 0.372 0.364
Ti 0.307 0.568 0.720
Al 0.435 0.051 0.906
Al 0.164 0.983 0.120
Al 0.836 0.631 0.105
Br 0.672 0.309 0.492
Br 0.153 0.355 0.649
Br 0.535 0.658 0.621
Br 0.838 0.948 0.360
Cl 0.114 0.206 0.114
Cl 0.877 0.990 0.609
Cl 0.011 0.581 0.219
Cl 0.341 0.970 0.489
Cl 0.511 0.588 0.108
Cl 0.304 0.882 0.993
Cl 0.479 0.517 0.844
Cl 0.958 0.556 0.978
Cl 0.618 0.201 0.996
Cl 0.069 0.721 0.757
Cl 0.504 0.606 0.362
Cl 0.013 0.655 0.490
Cl 0.607 0.924 0.813
Cl 0.635 0.270 0.244
Cl 0.171 0.295 0.368
Cl 0.333 0.922 0.231
Cl 0.170 0.153 0.857
Cl 0.844 0.879 0.105
Na has 6 Cl at 2.72–2.90 Å; Ti has 4 Br/Cl at 2.17–2.32 Å; Al has 4 Cl at 2.07–2.30 Å.
By those neighbours, no two Na share an anion; no two Ti share an anion; the Al polyhedra share corners with one another and form isolated groups. All the bonds between cations and anions together form isolated groups and sheets.
Volume 30.27 Å³/atom. Energy +1.7 meV/atom above DFT's lowest, where the learned potential had +1.7 above its own lowest of these.
On the final k-mesh, 4×3×2, the largest force is 0.011 eV/Å.
The gap is 3.07 eV, and the smallest direct one 3.07 eV.
The valence top lies at R_2, and is 81% Br p, 15% Cl p and 3% Ti d. Its inverse masses along x, y and z are 0.05, 0.06 and 0.09 per electron mass.
The conduction bottom lies at Γ, and is 88% Ti d, 7% Br p and 4% Cl p. Its inverse masses along x, y and z are 0.21, 0.02 and 0.01 per electron mass.
The relaxation and the bands in r²SCAN+rVV10 took 3395 s on 16 CPU cores (AMD EPYC).
In our DFT code, on that code's own k-mesh, r²SCAN without rVV10 gives a gap of 3.07 eV and the hybrid with 36.6% exact exchange 5.90 eV. That share is 1/ε∞, with ε∞ = 2.73 from r²SCAN's linear response for F1-1, since this one's own ε∞ wasn't calculated. Adding the shift gives 5.89 eV.

S339, an ordered state of polymorph S532, has 29 atoms in the cell that was calculated.
Relaxed:
P1; a 6.472, b 9.449, c 14.643, α 99.3, β 98.9, γ 96.1
Na 0.238 0.358 0.974
Ti 0.080 0.956 0.505
Ti 0.575 0.383 0.356
Ti 0.549 0.514 0.730
Al 0.320 0.024 0.874
Al 0.158 0.973 0.105
Al 0.817 0.619 0.103
Br 0.429 0.936 0.494
Br 0.359 0.546 0.589
Br 0.641 0.282 0.712
Br 0.888 0.967 0.359
Cl 0.112 0.191 0.104
Cl 0.072 0.152 0.605
Cl 0.020 0.600 0.224
Cl 0.805 0.373 0.478
Cl 0.487 0.573 0.101
Cl 0.250 0.865 0.972
Cl 0.345 0.532 0.838
Cl 0.906 0.518 0.976
Cl 0.558 0.184 0.960
Cl 0.548 0.608 0.349
Cl 0.938 0.771 0.555
Cl 0.411 0.898 0.761
Cl 0.676 0.275 0.230
Cl 0.268 0.276 0.367
Cl 0.834 0.669 0.767
Cl 0.359 0.925 0.217
Cl 0.037 0.115 0.844
Cl 0.830 0.859 0.090
Na has 6 Cl at 2.71–2.90 Å; Ti has 4 Br/Cl at 2.17–2.32 Å; Al has 4 Cl at 2.07–2.30 Å.
By those neighbours, no two Na share an anion; no two Ti share an anion; the Al polyhedra share corners with one another and form isolated groups. All the bonds between cations and anions together form isolated groups and sheets.
Volume 29.83 Å³/atom. Energy +1.4 meV/atom above DFT's lowest, where the learned potential had +1.7 above its own lowest of these.
On the final k-mesh, 4×3×2, the largest force is 0.013 eV/Å.
The gap is 2.96 eV, and the smallest direct one 3.00 eV.
The valence top lies at R_2, and is 90% Br p and 9% Cl p. Its inverse masses along x, y and z are 0.85, 0.00 and 0.03 per electron mass.
The conduction bottom lies at Γ, and is 88% Ti d, 7% Br p and 4% Cl p. Its inverse masses along x, y and z are 0.24, 0.01 and 0.02 per electron mass.
The relaxation and the bands in r²SCAN+rVV10 took 2205 s on 16 CPU cores (AMD EPYC).
In our DFT code, on that code's own k-mesh, r²SCAN without rVV10 gives a gap of 3.04 eV and the hybrid with 36.6% exact exchange 5.84 eV. That share is 1/ε∞, with ε∞ = 2.73 from r²SCAN's linear response for F1-1, since this one's own ε∞ wasn't calculated. Adding the shift gives 5.76 eV.

S348, an ordered state, has 29 atoms in the cell that was calculated.
Its relaxation, from the learned potential's structure, with the volume in Å³/atom, the pressure in GPa, the largest force in eV/Å and the energy in meV/atom above the last step's:
29.109 +0.44 0.147 +0.42
29.695 +0.29 0.141 +0.62
29.143 +0.07 0.008 0.00
Relaxed:
P1; a 7.455, b 9.274, c 12.594, α 93.9, β 90.8, γ 103.3
Na 0.548 0.100 0.258
Ti 0.453 0.605 0.968
Ti 0.027 0.174 0.771
Ti 0.640 0.561 0.589
Al 0.843 0.252 0.013
Al 0.239 0.823 0.384
Al 0.003 0.115 0.333
Br 0.753 0.015 0.713
Br 0.476 0.552 0.143
Br 0.242 0.028 0.740
Br 0.224 0.731 0.943
Cl 0.434 0.665 0.664
Cl 0.147 0.601 0.417
Cl 0.567 0.132 0.026
Cl 0.488 0.947 0.459
Cl 0.834 0.248 0.403
Cl 0.566 0.325 0.612
Cl 0.029 0.108 0.962
Cl 0.908 0.658 0.665
Cl 0.251 0.859 0.219
Cl 0.384 0.392 0.871
Cl 0.024 0.945 0.449
Cl 0.851 0.987 0.200
Cl 0.089 0.323 0.644
Cl 0.274 0.243 0.311
Cl 0.719 0.736 0.925
Cl 0.650 0.594 0.420
Cl 0.877 0.366 0.864
Cl 0.947 0.402 0.142
Na has 6 Cl at 2.75–2.97 Å; Ti has 4 or 5 Br/Cl at 2.17–2.53 Å; Al has 4 Cl at 2.08–2.29 Å.
By those neighbours, no two Na share an anion; no two Ti share an anion; the Al polyhedra share corners with one another and form isolated groups. All the bonds between cations and anions together form isolated groups and chains.

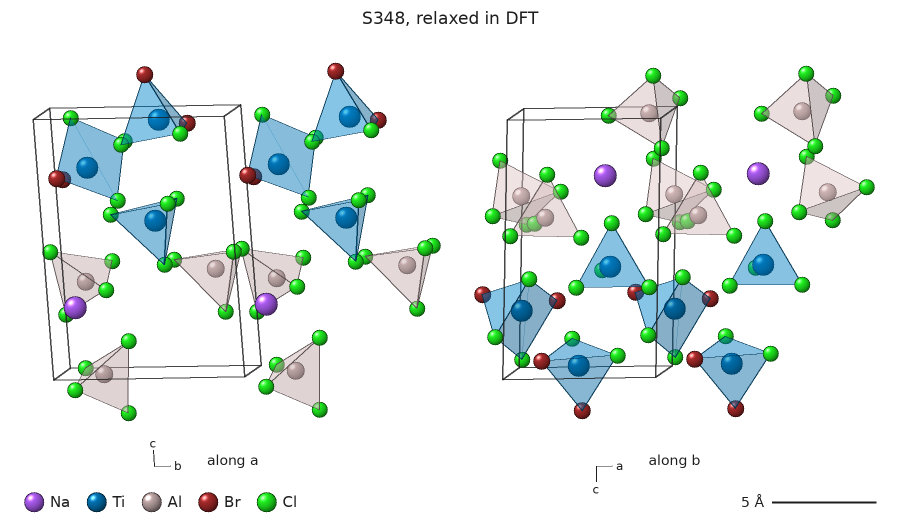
S348, relaxed in DFT, seen along a (left) and along b (right), with its conventional cell outlined. Polyhedra are drawn round Ti and Al, and the bonds of Na are left out.

Volume 29.14 Å³/atom. Energy +1.2 meV/atom above DFT's lowest, where the learned potential had +1.9 above its own lowest of these.
On the final k-mesh, 3×3×2, the largest force is 0.010 eV/Å.
The gap is 2.73 eV, and direct.
The valence top lies at Y, and is 70% Br p and 28% Cl p. Its inverse masses along x, y and z are 0.58, 0.13 and 0.07 per electron mass.
The conduction bottom lies at Γ, and is 86% Ti d and 10% Br p. Its inverse masses along x, y and z are 0.24, 0.02 and 0.00 per electron mass.
The relaxation and the bands in r²SCAN+rVV10 took 1928 s on 16 CPU cores (AMD EPYC).
In our DFT code, on that code's own k-mesh, r²SCAN without rVV10 gives a gap of 2.73 eV and the hybrid with 36.6% exact exchange 5.46 eV. That share is 1/ε∞, with ε∞ = 2.73 from r²SCAN's linear response for F1-1, since this one's own ε∞ wasn't calculated. Adding the shift gives 5.46 eV.
The bands nearest the valence top, in eV from it:
Γ: -0.48 -0.34 -0.27 -0.24 -0.22 -0.11 -0.07 -0.01 2.73 2.82 2.91 3.08 3.08 3.29 3.32 3.62
X: -0.44 -0.39 -0.39 -0.32 -0.29 -0.26 -0.19 -0.12 2.76 2.81 2.94 3.04 3.15 3.30 3.33 3.50
Y: -0.46 -0.35 -0.30 -0.24 -0.21 -0.13 -0.08 0.00 2.73 2.82 2.91 3.08 3.08 3.28 3.31 3.62
Z: -0.41 -0.40 -0.30 -0.26 -0.18 -0.16 -0.12 -0.01 2.73 2.81 2.92 3.08 3.10 3.28 3.33 3.60
R_2: -0.45 -0.43 -0.36 -0.26 -0.24 -0.19 -0.14 -0.09 2.76 2.80 2.95 3.06 3.15 3.28 3.33 3.52
T_2: -0.47 -0.39 -0.28 -0.23 -0.20 -0.15 -0.13 0.00 2.73 2.81 2.92 3.08 3.10 3.28 3.32 3.60
U_2: -0.46 -0.39 -0.33 -0.31 -0.23 -0.20 -0.14 -0.08 2.77 2.80 2.95 3.06 3.15 3.28 3.33 3.52
V_2: -0.44 -0.40 -0.36 -0.33 -0.29 -0.23 -0.18 -0.15 2.76 2.82 2.94 3.05 3.15 3.29 3.33 3.48
0.5 of the way from Γ to X: -0.45 -0.38 -0.31 -0.29 -0.24 -0.17 -0.12 -0.10 2.75 2.81 2.93 3.06 3.11 3.30 3.31 3.57
0.5 of the way from Y to Γ: -0.47 -0.34 -0.29 -0.24 -0.21 -0.12 -0.07 0.00 2.73 2.82 2.91 3.08 3.08 3.28 3.32 3.62
0.5 of the way from Γ to Z: -0.45 -0.38 -0.28 -0.25 -0.22 -0.12 -0.10 -0.01 2.73 2.81 2.91 3.08 3.09 3.28 3.32 3.61
0.5 of the way from R_2 to Γ: -0.44 -0.37 -0.32 -0.27 -0.22 -0.17 -0.11 -0.05 2.75 2.80 2.92 3.07 3.12 3.29 3.31 3.58
0.5 of the way from Γ to T_2: -0.47 -0.38 -0.28 -0.24 -0.21 -0.12 -0.11 -0.01 2.73 2.81 2.91 3.08 3.09 3.28 3.32 3.61
0.5 of the way from U_2 to Γ: -0.44 -0.36 -0.32 -0.29 -0.23 -0.15 -0.10 -0.06 2.75 2.80 2.92 3.07 3.11 3.30 3.31 3.58
0.5 of the way from Γ to V_2: -0.45 -0.41 -0.31 -0.28 -0.24 -0.17 -0.12 -0.10 2.75 2.81 2.93 3.06 3.12 3.31 3.31 3.56
The density of states per eV and atom, smeared by 0.1 eV, against the energy in eV from the valence top. An orbital's share counts only what lies in the atoms' spheres. Energies with no states are left out. Columns: total, Al s, Cl p, Ti d, Br p.
-5.0: 0.15 0.02 0.04 0.00 0.00
-4.8: 0.50 0.06 0.13 0.00 0.00
-4.6: 0.04 0.00 0.01 0.00 0.00
-4.4: 0.12 0.01 0.03 0.00 0.00
-4.2: 0.21 0.02 0.05 0.00 0.00
-4.0: 0.01 0.00 0.00 0.00 0.00
-3.8: 0.14 0.00 0.04 0.00 0.00
-3.6: 0.31 0.00 0.10 0.01 0.01
-3.4: 0.31 0.00 0.10 0.01 0.00
-3.2: 0.76 0.01 0.24 0.02 0.02
-3.0: 0.90 0.01 0.28 0.02 0.02
-2.8: 1.05 0.00 0.33 0.04 0.04
-2.6: 1.19 0.00 0.36 0.09 0.06
-2.4: 1.41 0.00 0.44 0.10 0.06
-2.2: 1.37 0.00 0.40 0.08 0.12
-2.0: 1.38 0.00 0.37 0.08 0.17
-1.8: 1.51 0.00 0.41 0.08 0.19
-1.6: 1.53 0.00 0.44 0.06 0.18
-1.4: 1.30 0.00 0.41 0.04 0.12
-1.2: 1.16 0.00 0.38 0.03 0.11
-1.0: 1.19 0.00 0.40 0.03 0.11
-0.8: 1.57 0.00 0.56 0.02 0.13
-0.6: 1.65 0.00 0.55 0.02 0.21
-0.4: 1.31 0.00 0.39 0.01 0.25
-0.2: 1.28 0.00 0.34 0.01 0.30
0.0: 0.41 0.00 0.09 0.00 0.13
0.2: 0.02 0.00 0.00 0.00 0.01
2.6: 0.12 0.00 0.00 0.08 0.01
2.8: 0.64 0.00 0.02 0.43 0.04
3.0: 0.64 0.00 0.03 0.43 0.04
3.2: 0.64 0.00 0.04 0.43 0.02
3.4: 0.43 0.00 0.03 0.28 0.01
3.6: 0.35 0.00 0.01 0.21 0.03
3.8: 0.59 0.00 0.03 0.35 0.04
4.0: 0.98 0.00 0.08 0.58 0.03
4.2: 0.59 0.00 0.05 0.35 0.02
4.4: 0.16 0.00 0.01 0.09 0.01
6.0: 0.01 0.00 0.00 0.00 0.00
6.2: 0.02 0.00 0.00 0.00 0.00
6.4: 0.05 0.01 0.00 0.00 0.00
6.6: 0.10 0.01 0.01 0.00 0.00
6.8: 0.20 0.03 0.02 0.00 0.00
7.0: 0.32 0.06 0.04 0.00 0.00
7.2: 0.27 0.04 0.03 0.00 0.00
7.4: 0.19 0.01 0.02 0.00 0.00
7.6: 0.44 0.01 0.03 0.00 0.00
7.8: 0.64 0.01 0.04 0.01 0.00
8.0: 0.74 0.01 0.05 0.01 0.00
8.2: 0.65 0.01 0.04 0.00 0.00
8.4: 0.50 0.01 0.03 0.00 0.00
8.6: 0.39 0.01 0.02 0.00 0.00
8.8: 0.57 0.01 0.03 0.01 0.00
9.0: 0.58 0.01 0.03 0.01 0.01

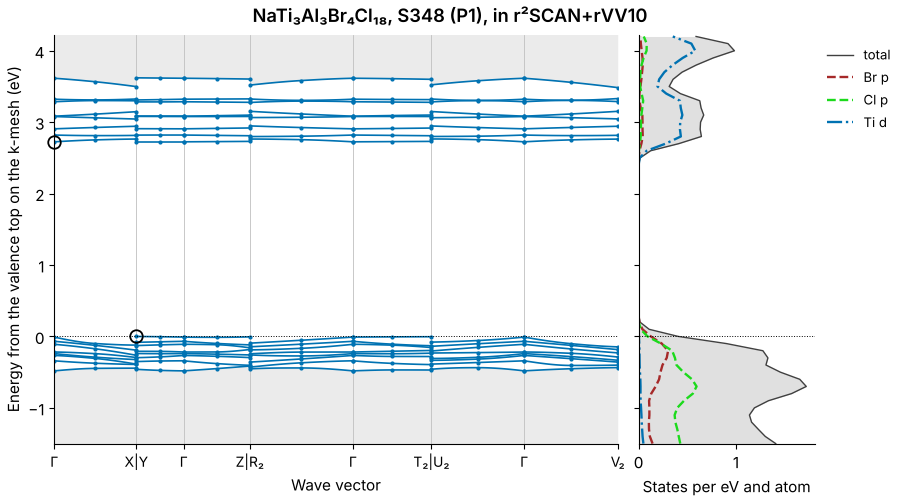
Bands and density of states of S348, in its cell of 29 atoms. The gap is 2.73 eV and direct to within 0.005 eV. The valence top lies at Y with most weight on Br p, and the conduction bottom at Γ with most on Ti d. Dots are calculated levels and lines join them in order of energy; only 16 bands round the valence top were kept, and any others lie in the grey areas. Rings mark the band edges.

S362, an ordered state of polymorph S338, has 29 atoms in the cell that was calculated.
Relaxed:
P1; a 6.492, b 9.260, c 14.718, α 96.3, β 92.6, γ 91.3
Na 0.319 0.370 0.987
Ti 0.054 0.884 0.494
Ti 0.531 0.360 0.368
Ti 0.344 0.552 0.713
Al 0.463 0.031 0.904
Al 0.188 0.971 0.118
Al 0.865 0.619 0.102
Br 0.899 0.998 0.620
Br 0.537 0.609 0.364
Br 0.191 0.283 0.373
Br 0.872 0.938 0.363
Cl 0.140 0.194 0.110
Cl 0.041 0.569 0.216
Cl 0.701 0.306 0.491
Cl 0.373 0.961 0.495
Cl 0.543 0.575 0.103
Cl 0.323 0.867 0.991
Cl 0.106 0.703 0.755
Cl 0.987 0.543 0.974
Cl 0.201 0.354 0.644
Cl 0.643 0.183 0.995
Cl 0.515 0.494 0.837
Cl 0.043 0.650 0.499
Cl 0.637 0.896 0.816
Cl 0.666 0.256 0.246
Cl 0.557 0.640 0.623
Cl 0.359 0.912 0.230
Cl 0.207 0.137 0.850
Cl 0.871 0.868 0.104
Na has 6 Cl at 2.73–2.93 Å; Ti has 4 Br/Cl at 2.16–2.32 Å; Al has 4 Cl at 2.07–2.30 Å.
By those neighbours, no two Na share an anion; no two Ti share an anion; the Al polyhedra share corners with one another and form isolated groups. All the bonds between cations and anions together form isolated groups and sheets.
Volume 30.29 Å³/atom. Energy +2.1 meV/atom above DFT's lowest, where the learned potential had +2.0 above its own lowest of these.
On the final k-mesh, 4×3×2, the largest force is 0.011 eV/Å.
The gap is 2.88 eV, and direct.
The valence top lies at Γ, and is 85% Br p, 11% Cl p and 3% Ti d. Its inverse masses along x, y and z are 0.40, 0.38 and 0.01 per electron mass.
The conduction bottom lies at Γ, and is 90% Ti d and 9% Cl p. Its inverse masses along x, y and z are 0.17, 0.02 and 0.02 per electron mass.
The relaxation and the bands in r²SCAN+rVV10 took 2258 s on 16 CPU cores (AMD EPYC).
In our DFT code, on that code's own k-mesh, r²SCAN without rVV10 gives a gap of 2.87 eV and the hybrid with 36.6% exact exchange 5.72 eV. That share is 1/ε∞, with ε∞ = 2.73 from r²SCAN's linear response for F1-1, since this one's own ε∞ wasn't calculated. Adding the shift gives 5.72 eV.

S370, an ordered state, has 58 atoms in the cell that was calculated.
Relaxed:
P1; a 9.385, b 13.102, c 15.374, α 70.0, β 77.1, γ 83.8
Na 0.638 0.640 0.977
Na 0.637 0.140 0.978
Ti 0.033 0.745 0.505
Ti 0.621 0.128 0.358
Ti 0.516 0.929 0.725
Ti 0.034 0.245 0.504
Ti 0.621 0.628 0.358
Ti 0.513 0.428 0.726
Al 0.978 0.732 0.871
Al 0.021 0.018 0.104
Al 0.372 0.348 0.111
Al 0.977 0.231 0.870
Al 0.022 0.519 0.105
Al 0.371 0.847 0.111
Br 0.555 0.234 0.455
Br 0.763 0.957 0.697
Br 0.385 0.081 0.746
Br 0.009 0.235 0.361
Br 0.554 0.734 0.455
Br 0.760 0.457 0.699
Br 0.382 0.581 0.747
Br 0.008 0.737 0.360
Cl 0.799 0.001 0.107
Cl 0.818 0.741 0.595
Cl 0.381 0.371 0.237
Cl 0.137 0.894 0.484
Cl 0.420 0.187 0.108
Cl 0.134 0.636 0.968
Cl 0.463 0.783 0.851
Cl 0.478 0.968 0.987
Cl 0.464 0.901 0.605
Cl 0.822 0.805 0.957
Cl 0.427 0.058 0.352
Cl 0.164 0.106 0.573
Cl 0.118 0.835 0.756
Cl 0.731 0.222 0.216
Cl 0.771 0.996 0.416
Cl 0.074 0.057 0.212
Cl 0.876 0.614 0.840
Cl 0.132 0.363 0.093
Cl 0.800 0.502 0.107
Cl 0.819 0.242 0.595
Cl 0.380 0.871 0.237
Cl 0.138 0.395 0.482
Cl 0.420 0.687 0.107
Cl 0.133 0.134 0.967
Cl 0.461 0.282 0.851
Cl 0.479 0.468 0.987
Cl 0.464 0.401 0.605
Cl 0.823 0.305 0.956
Cl 0.427 0.557 0.352
Cl 0.163 0.606 0.573
Cl 0.117 0.334 0.755
Cl 0.732 0.722 0.217
Cl 0.770 0.496 0.417
Cl 0.073 0.556 0.214
Cl 0.873 0.114 0.840
Cl 0.132 0.862 0.094
Na has 6 Cl at 2.69–2.88 Å; Ti has 4 Br/Cl at 2.16–2.32 Å; Al has 4 Cl at 2.07–2.31 Å.
By those neighbours, no two Na share an anion; no two Ti share an anion; the Al polyhedra share corners with one another and form isolated groups. All the bonds between cations and anions together form isolated groups and sheets.
Volume 29.83 Å³/atom. Energy +1.6 meV/atom above DFT's lowest, where the learned potential had +2.1 above its own lowest of these.
On the final k-mesh, 3×2×2, the largest force is 0.013 eV/Å.
The gap is 3.08 eV, and the smallest direct one 3.09 eV.
The valence top lies at k = (0.000, 0.000, 0.500) in the calculated cell's axes, and is 65% Br p and 34% Cl p, 2-fold degenerate or nearly so. Its inverse masses along x, y and z, as a mean over those bands, are 0.17, 0.17 and 0.04 per electron mass.
The conduction bottom lies at k = (0.333, 0.000, 0.000) in the calculated cell's axes, and is 88% Ti d, 7% Br p and 4% Cl p. Its inverse masses along x, y and z are 0.02, 0.20 and 0.01 per electron mass.
The relaxation and the bands in r²SCAN+rVV10 took 5909 s on 16 CPU cores (AMD EPYC).
In our DFT code, on that code's own k-mesh, r²SCAN without rVV10 gives a gap of 3.08 eV and the hybrid with 36.6% exact exchange 5.93 eV. That share is 1/ε∞, with ε∞ = 2.73 from r²SCAN's linear response for F1-1, since this one's own ε∞ wasn't calculated. Adding the shift gives 5.92 eV.

S376, an ordered state of polymorph S424, has 29 atoms in the cell that was calculated.
Its relaxation, from the learned potential's structure, with the volume in Å³/atom, the pressure in GPa, the largest force in eV/Å and the energy in meV/atom above the last step's:
29.829 +0.40 0.155 +0.40
30.430 +0.23 0.151 +0.64
29.956 +0.04 0.009 0.00
Relaxed:
P1; a 6.595, b 9.528, c 14.364, α 101.0, β 96.8, γ 97.5
Na 0.227 0.350 0.973
Ti 0.034 0.968 0.511
Ti 0.625 0.372 0.353
Ti 0.565 0.517 0.731
Al 0.303 0.015 0.865
Al 0.158 0.969 0.106
Al 0.802 0.622 0.106
Br 0.933 0.439 0.459
Br 0.318 0.861 0.474
Br 0.694 0.301 0.709
Br 0.848 0.996 0.369
Cl 0.129 0.188 0.112
Cl 0.133 0.178 0.607
Cl 0.975 0.616 0.236
Cl 0.475 0.576 0.096
Cl 0.262 0.864 0.970
Cl 0.320 0.507 0.824
Cl 0.909 0.510 0.983
Cl 0.434 0.548 0.593
Cl 0.540 0.185 0.943
Cl 0.484 0.562 0.340
Cl 0.838 0.831 0.580
Cl 0.378 0.884 0.745
Cl 0.676 0.259 0.212
Cl 0.411 0.229 0.408
Cl 0.817 0.692 0.793
Cl 0.340 0.915 0.217
Cl 0.020 0.097 0.847
Cl 0.830 0.858 0.087
Na has 6 Cl at 2.71–2.93 Å; Ti has 4 Br/Cl at 2.16–2.33 Å; Al has 4 Cl at 2.07–2.30 Å.
By those neighbours, no two Na share an anion; no two Ti share an anion; the Al polyhedra share corners with one another and form isolated groups. All the bonds between cations and anions together form isolated groups and sheets.

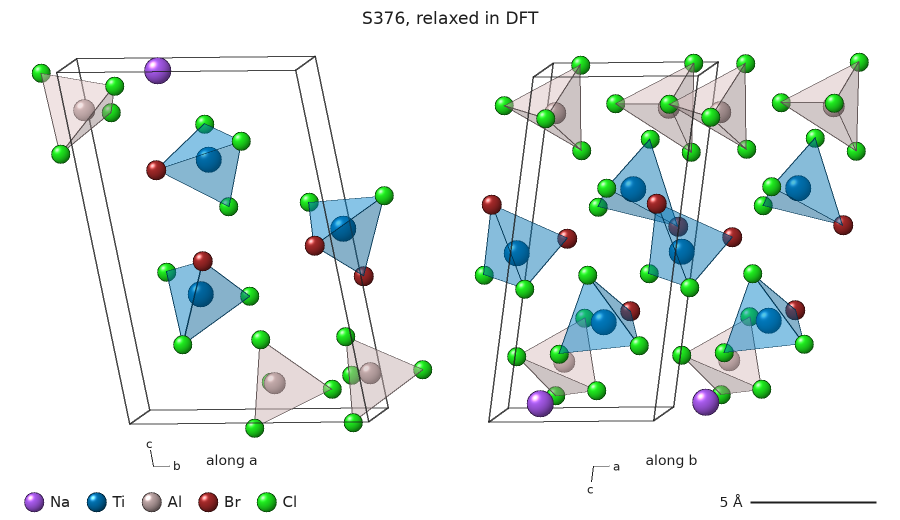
S376, relaxed in DFT, seen along a (left) and along b (right), with its conventional cell outlined. Polyhedra are drawn round Ti and Al, and the bonds of Na are left out.

Volume 29.96 Å³/atom. Energy +1.3 meV/atom above DFT's lowest, where the learned potential had +2.1 above its own lowest of these.
On the final k-mesh, 4×3×2, the largest force is 0.011 eV/Å.
The gap is 2.96 eV, and the smallest direct one 3.00 eV.
The valence top lies at T_2, and is 88% Br p and 11% Cl p. Its inverse masses along x, y and z are 0.36, 0.01 and 0.04 per electron mass.
The conduction bottom lies at Γ, and is 89% Ti d, 7% Cl p and 3% Br p. Its inverse masses along x, y and z are 0.19, 0.01 and 0.02 per electron mass.
The relaxation and the bands in r²SCAN+rVV10 took 3384 s on 16 CPU cores (Intel(R) Xeon(R) Processor).
In our DFT code, on that code's own k-mesh, r²SCAN without rVV10 gives a gap of 2.98 eV and the hybrid with 36.6% exact exchange 5.82 eV. That share is 1/ε∞, with ε∞ = 2.73 from r²SCAN's linear response for F1-1, since this one's own ε∞ wasn't calculated. Adding the shift gives 5.79 eV.
The bands nearest the valence top, in eV from it:
Γ: -0.52 -0.51 -0.37 -0.33 -0.28 -0.26 -0.21 -0.07 2.96 3.00 3.26 3.33 3.36 3.37 3.67 3.75
X: -0.57 -0.53 -0.37 -0.33 -0.29 -0.26 -0.20 -0.07 2.96 3.00 3.26 3.33 3.36 3.37 3.67 3.75
Y: -0.48 -0.46 -0.41 -0.39 -0.31 -0.25 -0.16 -0.09 2.96 2.99 3.29 3.31 3.32 3.40 3.67 3.72
Z: -0.57 -0.50 -0.43 -0.39 -0.36 -0.27 -0.17 0.00 3.01 3.03 3.29 3.32 3.39 3.41 3.64 3.70
R_2: -0.51 -0.47 -0.41 -0.32 -0.30 -0.28 -0.17 0.00 3.00 3.03 3.31 3.35 3.36 3.39 3.65 3.72
T_2: -0.52 -0.47 -0.42 -0.31 -0.30 -0.28 -0.17 0.00 3.00 3.03 3.31 3.35 3.36 3.39 3.65 3.72
U_2: -0.56 -0.51 -0.45 -0.38 -0.37 -0.26 -0.16 0.00 3.01 3.03 3.29 3.32 3.39 3.41 3.64 3.70
V_2: -0.51 -0.46 -0.43 -0.38 -0.31 -0.25 -0.17 -0.10 2.96 2.99 3.30 3.31 3.32 3.40 3.67 3.72
0.5 of the way from Γ to X: -0.54 -0.52 -0.37 -0.33 -0.29 -0.26 -0.20 -0.07 2.96 3.00 3.26 3.33 3.36 3.37 3.67 3.75
0.5 of the way from Y to Γ: -0.51 -0.46 -0.40 -0.34 -0.30 -0.25 -0.20 -0.08 2.96 2.99 3.27 3.32 3.34 3.39 3.67 3.73
0.5 of the way from Γ to Z: -0.54 -0.51 -0.42 -0.33 -0.30 -0.25 -0.19 -0.07 2.99 3.00 3.29 3.32 3.36 3.40 3.66 3.72
0.5 of the way from R_2 to Γ: -0.52 -0.47 -0.39 -0.33 -0.28 -0.23 -0.19 -0.07 2.99 3.00 3.30 3.33 3.35 3.38 3.67 3.73
0.5 of the way from Γ to T_2: -0.51 -0.47 -0.40 -0.33 -0.28 -0.23 -0.19 -0.07 2.99 3.00 3.30 3.33 3.35 3.38 3.67 3.73
0.5 of the way from U_2 to Γ: -0.54 -0.51 -0.42 -0.34 -0.30 -0.24 -0.18 -0.07 2.99 3.00 3.29 3.32 3.36 3.40 3.66 3.72
0.5 of the way from Γ to V_2: -0.51 -0.48 -0.40 -0.34 -0.30 -0.25 -0.20 -0.08 2.96 2.99 3.27 3.32 3.34 3.39 3.67 3.74
The density of states per eV and atom, smeared by 0.1 eV, against the energy in eV from the valence top. An orbital's share counts only what lies in the atoms' spheres. Energies with no states are left out. Columns: total, Cl p, Ti d, Br p.
-5.8: 0.03 0.01 0.00 0.00
-5.6: 0.27 0.07 0.00 0.00
-5.4: 0.05 0.01 0.00 0.00
-5.2: 0.04 0.01 0.00 0.00
-5.0: 0.27 0.07 0.00 0.00
-4.8: 0.04 0.01 0.00 0.00
-4.6: 0.12 0.03 0.00 0.00
-4.4: 0.21 0.06 0.00 0.00
-4.2: 0.01 0.00 0.00 0.00
-4.0: 0.01 0.00 0.00 0.00
-3.8: 0.24 0.08 0.00 0.00
-3.6: 0.32 0.11 0.00 0.00
-3.4: 0.45 0.15 0.00 0.00
-3.2: 0.58 0.19 0.01 0.00
-3.0: 0.85 0.28 0.02 0.02
-2.8: 1.22 0.40 0.06 0.03
-2.6: 1.44 0.48 0.08 0.03
-2.4: 1.07 0.35 0.08 0.04
-2.2: 1.43 0.42 0.09 0.12
-2.0: 1.63 0.48 0.10 0.14
-1.8: 1.48 0.41 0.08 0.17
-1.6: 1.44 0.40 0.07 0.18
-1.4: 1.47 0.45 0.06 0.15
-1.2: 1.49 0.50 0.03 0.12
-1.0: 1.50 0.54 0.02 0.10
-0.8: 1.35 0.47 0.01 0.12
-0.6: 1.35 0.40 0.01 0.24
-0.4: 1.20 0.32 0.01 0.28
-0.2: 0.88 0.16 0.01 0.32
0.0: 0.31 0.03 0.00 0.15
0.2: 0.02 0.00 0.00 0.01
2.8: 0.08 0.00 0.06 0.00
3.0: 0.55 0.03 0.37 0.02
3.2: 0.50 0.03 0.34 0.02
3.4: 0.90 0.05 0.60 0.04
3.6: 0.48 0.03 0.29 0.02
3.8: 0.70 0.05 0.42 0.03
4.0: 1.13 0.07 0.66 0.07
4.2: 0.78 0.06 0.46 0.04
4.4: 0.06 0.00 0.04 0.00
5.6: 0.01 0.00 0.00 0.00
5.8: 0.02 0.00 0.00 0.00
6.0: 0.10 0.01 0.00 0.00
6.2: 0.13 0.02 0.00 0.00
6.4: 0.15 0.02 0.00 0.00
6.6: 0.30 0.03 0.00 0.00
6.8: 0.30 0.04 0.00 0.00
7.0: 0.16 0.01 0.00 0.00
7.2: 0.41 0.03 0.00 0.00
7.4: 0.50 0.04 0.00 0.00
7.6: 0.51 0.04 0.00 0.00
7.8: 0.52 0.04 0.00 0.00
8.0: 0.47 0.03 0.00 0.00
8.2: 0.43 0.03 0.00 0.00
8.4: 0.47 0.03 0.00 0.00
8.6: 0.47 0.03 0.00 0.01
8.8: 0.43 0.02 0.00 0.01

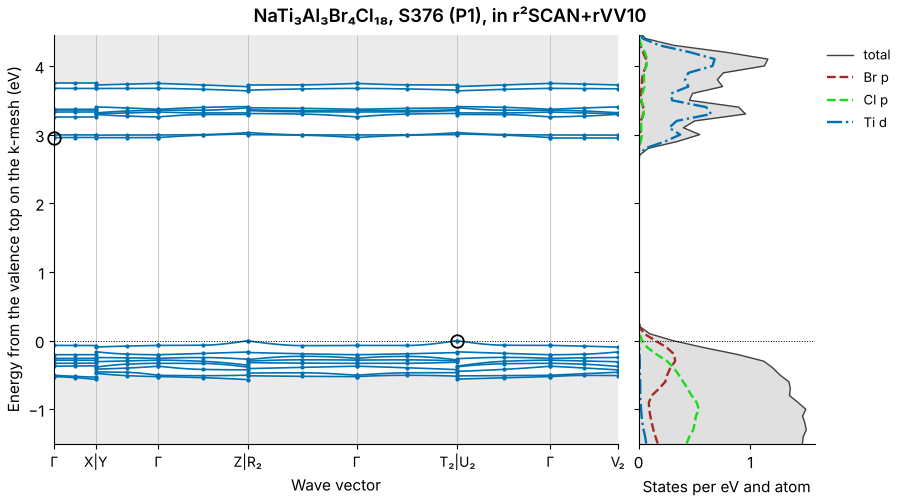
Bands and density of states of S376, in its cell of 29 atoms. The gap is 2.96 eV and indirect. The valence top lies at T₂ with most weight on Br p, and the conduction bottom at Γ with most on Ti d. Dots are calculated levels and lines join them in order of energy; only 16 bands round the valence top were kept, and any others lie in the grey areas. Rings mark the band edges.

S424, an ordered state, has 58 atoms in the cell that was calculated.
Relaxed:
P1; a 9.505, b 13.157, c 14.330, α 96.8, β 101.0, γ 97.5
Na 0.652 0.888 0.027
Na 0.652 0.388 0.027
Ti 0.032 0.985 0.490
Ti 0.628 0.687 0.648
Ti 0.484 0.717 0.268
Ti 0.032 0.481 0.488
Ti 0.629 0.186 0.645
Ti 0.482 0.218 0.268
Al 0.985 0.849 0.135
Al 0.031 0.921 0.894
Al 0.377 0.602 0.894
Al 0.986 0.350 0.135
Al 0.031 0.422 0.893
Al 0.379 0.100 0.896
Br 0.559 0.533 0.542
Br 0.143 0.844 0.525
Br 0.700 0.653 0.291
Br 0.003 0.573 0.630
Br 0.558 0.031 0.541
Br 0.698 0.152 0.291
Br 0.427 0.263 0.657
Br 0.004 0.076 0.633
Cl 0.811 0.935 0.887
Cl 0.821 0.934 0.394
Cl 0.381 0.518 0.762
Cl 0.423 0.766 0.906
Cl 0.136 0.869 0.030
Cl 0.494 0.841 0.177
Cl 0.490 0.546 0.016
Cl 0.452 0.781 0.408
Cl 0.815 0.731 0.058
Cl 0.441 0.761 0.661
Cl 0.170 0.580 0.421
Cl 0.117 0.812 0.256
Cl 0.742 0.662 0.788
Cl 0.774 0.792 0.590
Cl 0.307 0.591 0.206
Cl 0.085 0.829 0.782
Cl 0.904 0.992 0.154
Cl 0.140 0.586 0.913
Cl 0.811 0.435 0.886
Cl 0.821 0.434 0.391
Cl 0.385 0.012 0.766
Cl 0.129 0.345 0.521
Cl 0.424 0.263 0.907
Cl 0.136 0.369 0.029
Cl 0.493 0.341 0.176
Cl 0.491 0.047 0.020
Cl 0.451 0.285 0.406
Cl 0.816 0.231 0.058
Cl 0.166 0.086 0.421
Cl 0.117 0.313 0.257
Cl 0.741 0.162 0.787
Cl 0.774 0.291 0.587
Cl 0.304 0.092 0.207
Cl 0.087 0.331 0.781
Cl 0.904 0.492 0.153
Cl 0.141 0.085 0.913
Na has 6 Cl at 2.71–2.93 Å; Ti has 4 Br/Cl at 2.16–2.32 Å; Al has 4 Cl at 2.07–2.30 Å.
By those neighbours, no two Na share an anion; no two Ti share an anion; the Al polyhedra share corners with one another and form isolated groups. All the bonds between cations and anions together form isolated groups and sheets.
Volume 29.74 Å³/atom. Energy +1.4 meV/atom above DFT's lowest, where the learned potential had +2.3 above its own lowest of these.
On the final k-mesh, 3×2×2, the largest force is 0.014 eV/Å.
The gap is 2.97 eV, and the smallest direct one 2.98 eV.
The valence top lies at k = (0.333, 0.500, 0.000) in the calculated cell's axes, and is 84% Br p and 14% Cl p. Its inverse masses along x, y and z are 0.06, 0.04 and 0.01 per electron mass.
The conduction bottom lies at k = (0.333, 0.000, 0.000) in the calculated cell's axes, and is 89% Ti d, 7% Cl p and 3% Br p. Its inverse masses along x, y and z are 0.02, 0.19 and 0.03 per electron mass.
The relaxation and the bands in r²SCAN+rVV10 took 13542 s on 16 CPU cores (Intel(R) Xeon(R) Processor).
In our DFT code, on that code's own k-mesh, r²SCAN without rVV10 gives a gap of 2.97 eV and the hybrid with 36.6% exact exchange 5.80 eV. That share is 1/ε∞, with ε∞ = 2.73 from r²SCAN's linear response for F1-1, since this one's own ε∞ wasn't calculated. Adding the shift gives 5.80 eV.

S434, an ordered state, has 58 atoms in the cell that was calculated.
Relaxed:
P1; a 9.330, b 13.114, c 15.684, α 71.2, β 74.8, γ 83.6
Na 0.636 0.652 0.970
Na 0.596 0.136 0.985
Ti 0.039 0.705 0.520
Ti 0.650 0.120 0.353
Ti 0.548 0.922 0.706
Ti 0.073 0.240 0.494
Ti 0.649 0.630 0.384
Ti 0.477 0.414 0.750
Al 0.984 0.754 0.876
Al 0.997 0.016 0.071
Al 0.380 0.369 0.105
Al 0.946 0.193 0.847
Al 0.011 0.530 0.096
Al 0.346 0.857 0.106
Br 0.583 0.219 0.457
Br 0.802 0.943 0.666
Br 0.434 0.080 0.729
Br 0.053 0.226 0.353
Br 0.459 0.679 0.494
Br 0.724 0.442 0.734
Br 0.338 0.569 0.762
Br 0.125 0.687 0.373
Cl 0.765 0.998 0.106
Cl 0.799 0.724 0.554
Cl 0.378 0.415 0.220
Cl 0.132 0.846 0.528
Cl 0.425 0.202 0.124
Cl 0.135 0.654 0.971
Cl 0.492 0.783 0.833
Cl 0.433 0.975 0.977
Cl 0.480 0.893 0.594
Cl 0.811 0.813 0.968
Cl 0.454 0.044 0.354
Cl 0.189 0.098 0.564
Cl 0.129 0.867 0.775
Cl 0.738 0.229 0.216
Cl 0.817 0.995 0.391
Cl 0.090 0.111 0.124
Cl 0.896 0.644 0.830
Cl 0.143 0.382 0.083
Cl 0.801 0.505 0.083
Cl 0.851 0.247 0.581
Cl 0.379 0.895 0.219
Cl 0.194 0.383 0.468
Cl 0.408 0.697 0.103
Cl 0.087 0.054 0.918
Cl 0.395 0.275 0.873
Cl 0.503 0.470 0.976
Cl 0.460 0.380 0.627
Cl 0.850 0.270 0.950
Cl 0.554 0.561 0.304
Cl 0.094 0.558 0.621
Cl 0.099 0.280 0.729
Cl 0.769 0.774 0.297
Cl 0.794 0.509 0.454
Cl 0.021 0.564 0.215
Cl 0.779 0.115 0.824
Cl 0.098 0.850 0.115
Na has 6 Cl at 2.67–2.98 Å; Ti has 4 Br/Cl at 2.16–2.33 Å; Al has 4 Cl at 2.07–2.30 Å.
By those neighbours, no two Na share an anion; no two Ti share an anion; the Al polyhedra share corners with one another and form isolated groups. All the bonds between cations and anions together form isolated groups and sheets.
Volume 30.21 Å³/atom. Energy +2.1 meV/atom above DFT's lowest, where the learned potential had +2.4 above its own lowest of these.
On the final k-mesh, 3×2×2, the largest force is 0.010 eV/Å.
The gap is 3.02 eV, and direct to within 0.005 eV.
The valence top lies at k = (0.333, 0.500, 0.000) in the calculated cell's axes, and is 62% Br p and 35% Cl p. Its inverse masses along x, y and z are 0.04, 0.03 and 0.01 per electron mass.
The conduction bottom lies at k = (0.333, 0.000, 0.000) in the calculated cell's axes, and is 87% Ti d, 8% Br p and 4% Cl p. Its inverse masses along x, y and z are 0.01, 0.07 and 0.00 per electron mass.
The relaxation and the bands in r²SCAN+rVV10 took 7326 s on 16 CPU cores (Intel(R) Xeon(R) Processor).
In our DFT code, on that code's own k-mesh, r²SCAN without rVV10 gives a gap of 3.02 eV and the hybrid with 36.6% exact exchange 5.88 eV. That share is 1/ε∞, with ε∞ = 2.73 from r²SCAN's linear response for F1-1, since this one's own ε∞ wasn't calculated. Adding the shift gives 5.89 eV.

S532, an ordered state, has 29 atoms in the cell that was calculated.
Relaxed:
P1; a 6.455, b 9.491, c 14.664, α 99.4, β 98.3, γ 96.2
Na 0.244 0.358 0.975
Ti 0.084 0.951 0.504
Ti 0.571 0.382 0.352
Ti 0.558 0.515 0.732
Al 0.327 0.025 0.874
Al 0.160 0.974 0.104
Al 0.818 0.620 0.104
Br 0.818 0.372 0.481
Br 0.368 0.547 0.593
Br 0.652 0.285 0.714
Br 0.883 0.967 0.362
Cl 0.113 0.190 0.103
Cl 0.093 0.147 0.605
Cl 0.017 0.603 0.225
Cl 0.406 0.920 0.486
Cl 0.488 0.575 0.101
Cl 0.255 0.866 0.972
Cl 0.353 0.534 0.841
Cl 0.912 0.519 0.978
Cl 0.564 0.183 0.960
Cl 0.540 0.606 0.348
Cl 0.933 0.771 0.556
Cl 0.418 0.898 0.760
Cl 0.674 0.276 0.226
Cl 0.267 0.271 0.365
Cl 0.843 0.670 0.769
Cl 0.360 0.926 0.215
Cl 0.044 0.116 0.845
Cl 0.832 0.859 0.090
Na has 6 Cl at 2.71–2.89 Å; Ti has 4 Br/Cl at 2.17–2.32 Å; Al has 4 Cl at 2.07–2.30 Å.
By those neighbours, no two Na share an anion; no two Ti share an anion; the Al polyhedra share corners with one another and form isolated groups. All the bonds between cations and anions together form isolated groups and sheets.
Volume 29.97 Å³/atom. Energy +2.6 meV/atom above DFT's lowest, where the learned potential had +2.7 above its own lowest of these.
On the final k-mesh, 4×3×2, the largest force is 0.012 eV/Å.
The gap is 3.07 eV, and the smallest direct one 3.11 eV.
The valence top lies at R_2, and is 78% Br p and 18% Cl p. Its inverse masses along x, y and z are 0.13, 0.16 and 0.03 per electron mass.
The conduction bottom lies at Γ, and is 88% Ti d, 7% Br p and 4% Cl p. Its inverse masses along x, y and z are 0.24, 0.00 and 0.02 per electron mass.
The relaxation and the bands in r²SCAN+rVV10 took 5529 s on 16 CPU cores (AMD EPYC).
In our DFT code, on that code's own k-mesh, r²SCAN without rVV10 gives a gap of 3.09 eV and the hybrid with 36.6% exact exchange 5.92 eV. That share is 1/ε∞, with ε∞ = 2.73 from r²SCAN's linear response for F1-1, since this one's own ε∞ wasn't calculated. Adding the shift gives 5.90 eV.

S637, an ordered state of polymorph S424, has 58 atoms in the cell that was calculated.
Relaxed:
P1; a 9.521, b 13.160, c 14.389, α 96.8, β 100.8, γ 97.4
Na 0.650 0.886 0.030
Na 0.650 0.386 0.021
Ti 0.030 0.987 0.494
Ti 0.629 0.693 0.652
Ti 0.484 0.716 0.270
Ti 0.035 0.481 0.490
Ti 0.635 0.184 0.645
Ti 0.481 0.216 0.262
Al 0.984 0.847 0.136
Al 0.030 0.920 0.896
Al 0.375 0.601 0.894
Al 0.980 0.347 0.131
Al 0.031 0.420 0.892
Al 0.375 0.098 0.895
Br 0.568 0.541 0.543
Br 0.139 0.844 0.527
Br 0.702 0.654 0.292
Br 0.003 0.574 0.630
Br 0.556 0.030 0.541
Br 0.449 0.291 0.408
Br 0.698 0.151 0.287
Br 0.439 0.268 0.661
Cl 0.811 0.935 0.891
Cl 0.821 0.937 0.398
Cl 0.380 0.518 0.762
Cl 0.422 0.765 0.908
Cl 0.136 0.868 0.031
Cl 0.492 0.839 0.179
Cl 0.488 0.545 0.015
Cl 0.452 0.781 0.409
Cl 0.815 0.729 0.059
Cl 0.438 0.762 0.663
Cl 0.174 0.580 0.423
Cl 0.115 0.809 0.257
Cl 0.740 0.664 0.791
Cl 0.774 0.802 0.598
Cl 0.311 0.589 0.209
Cl 0.085 0.829 0.785
Cl 0.902 0.989 0.156
Cl 0.139 0.584 0.912
Cl 0.811 0.432 0.883
Cl 0.826 0.433 0.392
Cl 0.382 0.013 0.765
Cl 0.134 0.347 0.524
Cl 0.420 0.262 0.906
Cl 0.134 0.368 0.028
Cl 0.490 0.336 0.168
Cl 0.487 0.044 0.018
Cl 0.813 0.228 0.053
Cl 0.164 0.086 0.424
Cl 0.108 0.309 0.253
Cl 0.747 0.157 0.785
Cl 0.782 0.285 0.586
Cl 0.304 0.089 0.207
Cl 0.005 0.072 0.628
Cl 0.089 0.329 0.781
Cl 0.899 0.489 0.150
Cl 0.139 0.084 0.914
Na has 6 Cl at 2.70–2.91 Å; Ti has 4 Br/Cl at 2.16–2.33 Å; Al has 4 Cl at 2.07–2.30 Å.
By those neighbours, no two Na share an anion; no two Ti share an anion; the Al polyhedra share corners with one another and form isolated groups. All the bonds between cations and anions together form isolated groups and sheets.
Volume 29.95 Å³/atom. Energy +2.3 meV/atom above DFT's lowest, where the learned potential had +3.0 above its own lowest of these.
On the final k-mesh, 3×2×2, the largest force is 0.009 eV/Å.
The gap is 2.99 eV, and direct to within 0.005 eV.
The valence top lies at k = (0.000, 0.500, 0.000) in the calculated cell's axes, and is 82% Br p and 16% Cl p. Its inverse masses along x, y and z are 0.08, 0.02 and 0.06 per electron mass.
The conduction bottom lies at k = (0.333, 0.000, 0.000) in the calculated cell's axes, and is 89% Ti d, 7% Cl p and 4% Br p. Its inverse masses along x, y and z are 0.01, 0.13 and 0.02 per electron mass.
The relaxation and the bands in r²SCAN+rVV10 took 5596 s on 16 CPU cores (Intel(R) Xeon(R) Processor).
In our DFT code, on that code's own k-mesh, r²SCAN without rVV10 gives a gap of 2.99 eV and the hybrid with 36.6% exact exchange 5.82 eV. That share is 1/ε∞, with ε∞ = 2.73 from r²SCAN's linear response for F1-1, since this one's own ε∞ wasn't calculated. Adding the shift gives 5.83 eV.
